# The electronic structure of SrMnAg2I8, state by state (part 2 of 2)

The nominal charges in SrMnAg2I8 are Sr +2, Mn +4, Ag +1 and I -1. A search with a learned interatomic potential found its low states, of which a few were chosen to stand for the rest. The states were relaxed in DFT (VASP 6.6.1, r²SCAN+rVV10, PAW, a cutoff of 600 eV, no spin-orbit coupling and no U), keeping their symmetry. They were picked by the potential's energies, as the lowest states of the close polymorphs and of some unlike ones, with samples of the orderings, so some low states are left out. The relaxations used a coarser k-mesh than the final energies and bands. Spins started parallel, so other magnetic orders weren't tried here. A structure is given by its space group, its conventional cell in Å and degrees, and one atom of each site, with its Wyckoff position and fractional coordinates. Wave vectors and meshes refer to the primitive cell that was calculated, which isn't always the one printed. An atom's neighbours are those within 1.2 times the distance of its nearest, with each distance scaled by the two atoms' covalent radii, and any within the sum of those radii.

F2-2, an ordering of polymorph F2, has 48 atoms in the cell that was calculated.
Its relaxation, from the learned potential's structure, with the volume in Å³/atom, the pressure in GPa, the largest force in eV/Å and the energy in meV/atom above the last step's:
35.730 +0.54 0.244 +3.23
36.449 +0.08 0.248 +2.55
36.346 +0.06 0.115 +1.03
36.393 -0.05 0.064 +0.72
36.395 -0.08 0.079 +0.66
36.390 -0.09 0.106 +0.68
36.392 -0.09 0.080 +0.60
36.392 -0.07 0.079 +0.60
35.668 +0.29 0.086 +1.07
36.238 -0.04 0.032 +0.35
36.086 +0.07 0.056 +0.32
36.086 +0.07 0.056 +0.32
36.812 -0.27 0.058 +0.85
36.201 0.00 0.065 +0.15
36.289 -0.06 0.067 +0.11
36.291 -0.04 0.036 +0.04
36.238 -0.03 0.018 0.00
Relaxed:
P1; a 8.963, b 11.918, c 17.634, α 97.0, β 90.1, γ 111.3
Sr 0.275 0.238 0.749
Sr 0.531 0.264 0.053
Sr 0.774 0.238 0.748
Sr 0.035 0.263 0.053
Mn 0.516 0.239 0.504
Mn 0.023 0.235 0.504
Mn 0.771 0.235 0.312
Mn 0.925 0.551 0.210
Ag 0.265 0.216 0.313
Ag 0.728 0.633 0.849
Ag 0.728 0.887 0.872
Ag 0.646 0.869 0.631
Ag 0.414 0.539 0.215
Ag 0.227 0.627 0.842
Ag 0.223 0.885 0.871
Ag 0.140 0.869 0.634
I 0.388 0.481 0.057
I 0.599 0.390 0.870
I 0.724 0.748 0.420
I 0.218 0.118 0.929
I 0.591 0.379 0.648
I 0.197 0.082 0.552
I 0.820 0.715 0.567
I 0.413 0.012 0.743
I 0.345 0.384 0.451
I 0.470 0.091 0.359
I 0.577 0.783 0.273
I 0.512 0.700 0.762
I 0.635 0.429 0.261
I 0.220 0.135 0.156
I 0.895 0.805 0.980
I 0.752 0.796 0.128
I 0.891 0.486 0.057
I 0.096 0.388 0.870
I 0.225 0.746 0.422
I 0.717 0.119 0.931
I 0.095 0.379 0.648
I 0.700 0.087 0.558
I 0.320 0.715 0.568
I 0.915 0.012 0.744
I 0.846 0.387 0.454
I 0.937 0.093 0.358
I 0.081 0.789 0.272
I 0.008 0.697 0.761
I 0.095 0.424 0.259
I 0.716 0.132 0.158
I 0.393 0.798 0.976
I 0.260 0.799 0.123
Sr has 8 I at 3.27–3.87 Å; Mn has 4 or 6 I at 2.69–3.19 Å; Ag has 4 to 6 I at 2.77–3.53 Å (uncounted ones from 3.56); I–I contacts of 2.81–3.12 Å.
By those neighbours, the Sr polyhedra share edges and faces with one another and form chains; the Mn polyhedra share edges with one another and form chains; the Ag polyhedra share corners and edges with one another and form isolated groups and chains. All the bonds between cations and anions together form isolated groups and a three-dimensional network.

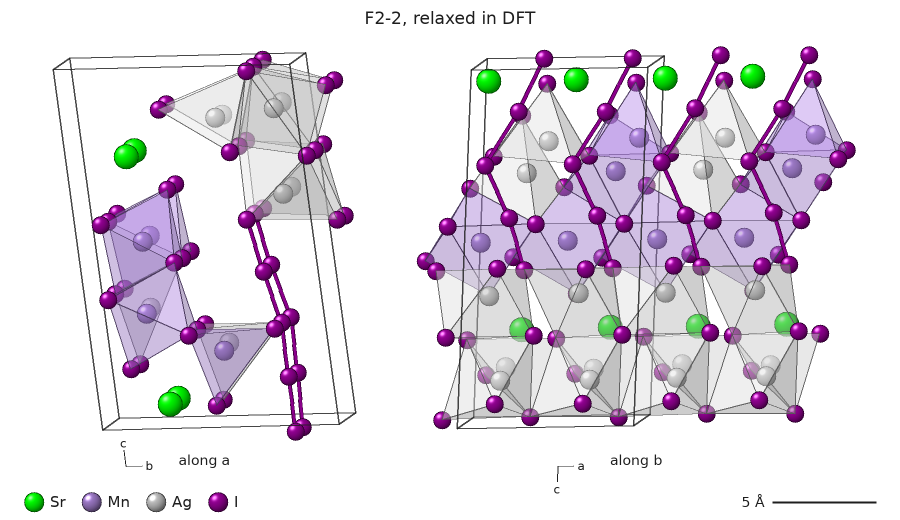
F2-2, relaxed in DFT, seen along a (left) and along b (right), with its conventional cell outlined. Polyhedra are drawn round Mn and Ag, and the bonds of Sr are left out.

Volume 36.24 Å³/atom. Energy +3.9 meV/atom above DFT's lowest, where the learned potential had +6.0 above its own lowest of these.
On the final k-mesh, 3×2×2, the largest force is 0.071 eV/Å.
The gap is 0.93 eV, and the smallest direct one 0.97 eV.
The valence top lies at k = (0.000, 0.500, 0.000) in the calculated cell's axes in the up spin, and is 66% I p, 18% Ag d and 14% Mn d. Its inverse masses along x, y and z are 0.26, 0.42 and 1.23 per electron mass.
The conduction bottom lies at k = (0.000, 0.000, 0.000) in the calculated cell's axes in the down spin, and is 84% I p, 7% I s and 3% Ag d. Its inverse masses along x, y and z are 0.40, 0.33 and 3.90 per electron mass.
The net moment's size is 20.00 μB for the 48 atoms, with Mn 4.27 to 4.35 and I 0.00 to 0.07 in the atoms' spheres.
The relaxation and the bands in r²SCAN+rVV10 took 179.08 CPU core-hours.
The density of states per eV and atom, smeared by 0.1 eV, against the energy in eV from the valence top. An orbital's share counts only what lies in the atoms' spheres. Energies with no states are left out. Columns: total, Mn d, Sr d, Ag d, I p, I d, up, down.
-5.4: 0.01 0.00 0.00 0.00 0.01 0.00 0.01 0.01
-5.2: 0.26 0.00 0.00 0.01 0.12 0.00 0.13 0.12
-5.0: 0.16 0.00 0.00 0.01 0.07 0.00 0.08 0.08
-4.8: 0.20 0.00 0.00 0.02 0.09 0.00 0.11 0.09
-4.6: 0.25 0.00 0.00 0.03 0.10 0.00 0.16 0.10
-4.4: 0.37 0.01 0.00 0.07 0.10 0.00 0.24 0.13
-4.2: 0.86 0.03 0.00 0.23 0.22 0.00 0.49 0.37
-4.0: 1.23 0.08 0.00 0.36 0.30 0.00 0.68 0.56
-3.8: 1.62 0.14 0.00 0.52 0.36 0.00 0.91 0.71
-3.6: 1.87 0.20 0.00 0.61 0.40 0.00 1.07 0.81
-3.4: 1.73 0.17 0.00 0.62 0.35 0.00 0.95 0.78
-3.2: 1.88 0.19 0.00 0.82 0.31 0.00 1.03 0.85
-3.0: 1.94 0.23 0.00 0.89 0.27 0.00 1.06 0.89
-2.8: 1.71 0.22 0.00 0.70 0.28 0.00 0.94 0.77
-2.6: 1.31 0.12 0.00 0.43 0.30 0.00 0.68 0.63
-2.4: 1.18 0.07 0.00 0.29 0.35 0.00 0.60 0.58
-2.2: 1.18 0.07 0.00 0.21 0.40 0.00 0.61 0.56
-2.0: 1.20 0.06 0.00 0.16 0.46 0.00 0.60 0.60
-1.8: 1.30 0.05 0.01 0.16 0.53 0.00 0.64 0.67
-1.6: 1.39 0.04 0.01 0.14 0.60 0.00 0.64 0.74
-1.4: 1.41 0.04 0.01 0.13 0.64 0.00 0.68 0.73
-1.2: 1.40 0.03 0.01 0.13 0.65 0.00 0.71 0.69
-1.0: 1.34 0.03 0.01 0.13 0.64 0.00 0.66 0.68
-0.8: 1.26 0.03 0.01 0.14 0.60 0.00 0.66 0.60
-0.6: 1.07 0.03 0.00 0.16 0.50 0.00 0.57 0.50
-0.4: 0.68 0.03 0.00 0.10 0.31 0.00 0.38 0.30
-0.2: 0.53 0.05 0.00 0.07 0.24 0.00 0.40 0.13
0.0: 0.21 0.02 0.00 0.03 0.09 0.00 0.15 0.05
0.2: 0.01 0.00 0.00 0.00 0.00 0.00 0.01 0.00
0.8: 0.01 0.00 0.00 0.00 0.01 0.00 0.01 0.01
1.0: 0.14 0.00 0.00 0.00 0.08 0.00 0.07 0.07
1.2: 0.23 0.00 0.00 0.01 0.13 0.00 0.12 0.11
1.4: 0.08 0.00 0.00 0.00 0.05 0.00 0.03 0.05
1.6: 0.19 0.00 0.00 0.00 0.11 0.00 0.10 0.09
1.8: 0.14 0.00 0.00 0.00 0.09 0.00 0.07 0.07
2.0: 0.03 0.00 0.00 0.00 0.02 0.00 0.02 0.01
2.2: 0.02 0.01 0.00 0.00 0.00 0.00 0.00 0.02
2.4: 0.14 0.09 0.00 0.00 0.00 0.00 0.00 0.14
2.6: 0.49 0.34 0.00 0.00 0.02 0.01 0.00 0.49
2.8: 0.50 0.36 0.00 0.00 0.01 0.01 0.00 0.50
3.0: 0.41 0.29 0.00 0.00 0.01 0.00 0.01 0.40
3.2: 0.33 0.19 0.00 0.00 0.02 0.01 0.04 0.29
3.4: 0.41 0.16 0.01 0.00 0.04 0.01 0.15 0.26
3.6: 0.52 0.04 0.02 0.00 0.07 0.02 0.30 0.22
3.8: 0.46 0.02 0.03 0.00 0.06 0.02 0.23 0.23
4.0: 0.35 0.01 0.03 0.00 0.04 0.02 0.19 0.15
4.2: 0.46 0.01 0.05 0.00 0.05 0.02 0.22 0.24
4.4: 0.39 0.01 0.05 0.00 0.04 0.02 0.22 0.17
4.6: 0.32 0.00 0.05 0.00 0.02 0.02 0.15 0.16
4.8: 0.49 0.01 0.09 0.00 0.03 0.03 0.22 0.27
5.0: 0.71 0.01 0.13 0.01 0.04 0.04 0.39 0.32
5.2: 0.97 0.01 0.20 0.01 0.05 0.06 0.46 0.50
5.4: 0.98 0.01 0.22 0.01 0.05 0.06 0.49 0.49
5.6: 0.92 0.01 0.18 0.01 0.06 0.06 0.45 0.46
5.8: 0.90 0.01 0.17 0.01 0.06 0.06 0.47 0.44

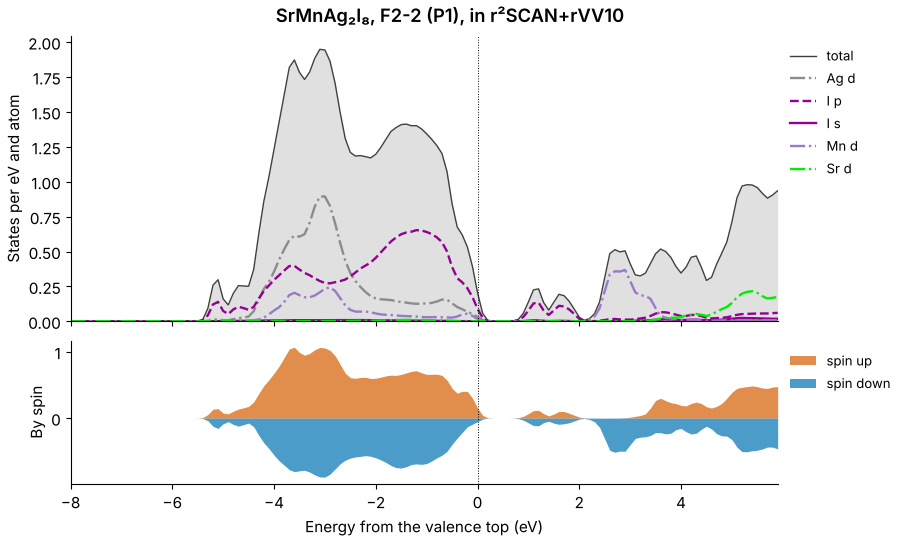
Density of states of F2-2, smeared by 0.1 eV. The gap on the k-mesh is 0.93 eV. The valence top has most weight on I p, and the conduction bottom on I p. No bands along a path were calculated for this cell of 48 atoms.

F3-1, one ordering of polymorph F3, has 48 atoms in the cell that was calculated.
Its relaxation, from the learned potential's structure, with the volume in Å³/atom, the pressure in GPa, the largest force in eV/Å and the energy in meV/atom above the last step's:
35.241 +0.61 0.258 +2.48
35.950 +0.26 0.259 +1.77
35.911 +0.04 0.073 +0.10
35.829 +0.01 0.049 0.00
35.880 +0.01 0.013 0.00
Relaxed:
P1; a 4.439, b 17.596, c 22.474, α 79.0, β 88.4, γ 90.0
Sr 0.452 0.245 0.645
Sr 0.945 0.932 0.646
Sr 0.352 0.259 0.134
Sr 0.856 0.944 0.133
Mn 0.954 0.493 0.634
Mn 0.422 0.691 0.636
Mn 0.831 0.501 0.141
Mn 0.345 0.699 0.142
Ag 0.525 0.045 0.824
Ag 0.029 0.148 0.956
Ag 0.665 0.420 0.961
Ag 0.186 0.772 0.819
Ag 0.319 0.121 0.294
Ag 0.839 0.193 0.429
Ag 0.272 0.393 0.454
Ag 0.048 0.795 0.322
I 0.431 0.918 0.757
I 0.951 0.118 0.723
I 0.037 0.512 0.874
I 0.457 0.069 0.588
I 0.934 0.345 0.709
I 0.450 0.448 0.561
I 0.309 0.364 0.867
I 0.965 0.262 0.531
I 0.444 0.541 0.708
I 0.949 0.647 0.563
I 0.539 0.678 0.903
I 0.532 0.197 0.871
I 0.931 0.733 0.715
I 0.447 0.843 0.571
I 0.007 0.993 0.911
I 0.805 0.826 0.912
I 0.343 0.926 0.243
I 0.825 0.125 0.208
I 0.787 0.439 0.376
I 0.357 0.077 0.065
I 0.846 0.350 0.207
I 0.365 0.458 0.062
I 0.795 0.031 0.471
I 0.872 0.273 0.024
I 0.334 0.545 0.215
I 0.867 0.651 0.069
I 0.664 0.599 0.389
I 0.351 0.243 0.355
I 0.846 0.743 0.215
I 0.364 0.847 0.067
I 0.076 0.983 0.370
I 0.532 0.760 0.402
Sr has 7 or 8 I at 3.28–3.88 Å; Mn has 6 I at 2.78–3.10 Å; Ag has 4 to 6 I at 2.77–3.53 Å (uncounted ones from 3.61); I–I contacts of 2.82–3.17 Å.
By those neighbours, the Sr polyhedra share corners, edges and faces with one another and form chains; the Mn polyhedra share edges with one another and form chains; the Ag polyhedra share corners and edges with one another and form chains. All the bonds between cations and anions together form isolated groups and a three-dimensional network.

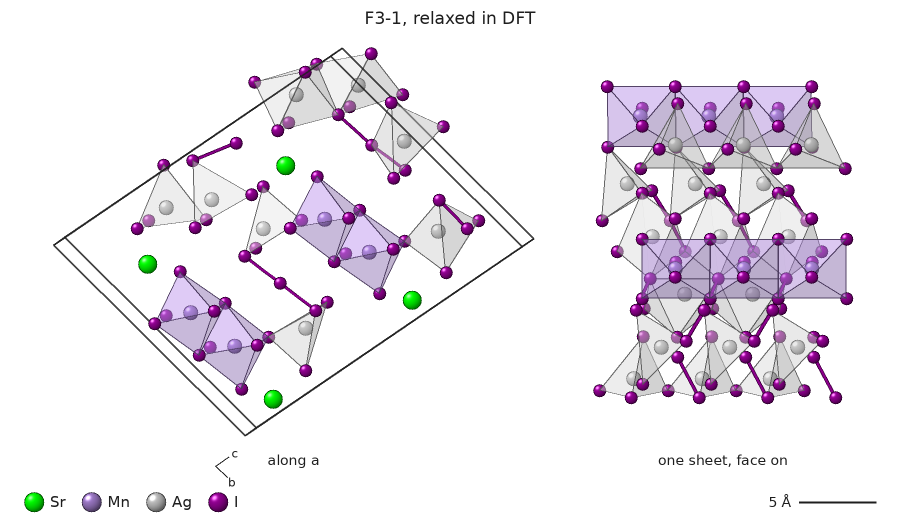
F3-1, relaxed in DFT, seen along a (left) and as one sheet, face on (right), with its conventional cell outlined. Polyhedra are drawn round Mn and Ag, and the bonds of Sr are left out.

Volume 35.88 Å³/atom. Energy +1.1 meV/atom above DFT's lowest, where the learned potential had +3.0 above its own lowest of these.
On the final k-mesh, 5×2×1, the largest force is 0.064 eV/Å.
The gap is 0.85 eV, and direct.
The valence top lies at k = (0.000, 0.000, 0.000) in the calculated cell's axes in the up spin, and is 70% I p, 23% Ag d and 6% Mn d. Its inverse masses along x, y and z are 0.68, 0.91 and -0.06 per electron mass.
The conduction bottom lies at k = (0.000, 0.000, 0.000) in the calculated cell's axes in the up spin, and is 86% I p, 7% I s and 4% Ag d. Its inverse masses along x, y and z are 0.45, 5.37 and -0.12 per electron mass.
The net moment's size is 20.00 μB for the 48 atoms, with Mn 4.33 and I 0.00 to 0.07 in the atoms' spheres.
The relaxation and the bands in r²SCAN+rVV10 took 187.62 CPU core-hours.
The density of states per eV and atom, smeared by 0.1 eV, against the energy in eV from the valence top. An orbital's share counts only what lies in the atoms' spheres. Energies with no states are left out. Columns: total, Mn d, Sr d, Ag d, I p, I d, up, down.
-5.2: 0.01 0.00 0.00 0.00 0.01 0.00 0.01 0.01
-5.0: 0.25 0.00 0.00 0.01 0.12 0.00 0.13 0.12
-4.8: 0.33 0.00 0.00 0.02 0.15 0.00 0.17 0.16
-4.6: 0.35 0.01 0.00 0.03 0.13 0.00 0.23 0.11
-4.4: 0.39 0.02 0.00 0.04 0.12 0.00 0.29 0.10
-4.2: 0.68 0.02 0.00 0.12 0.20 0.00 0.32 0.37
-4.0: 1.43 0.08 0.00 0.38 0.37 0.00 0.77 0.66
-3.8: 1.99 0.18 0.00 0.63 0.45 0.00 1.13 0.86
-3.6: 1.98 0.16 0.00 0.70 0.42 0.00 1.08 0.90
-3.4: 1.74 0.18 0.00 0.63 0.34 0.00 1.00 0.74
-3.2: 1.79 0.25 0.00 0.72 0.28 0.00 1.01 0.78
-3.0: 1.94 0.28 0.00 0.94 0.23 0.00 1.10 0.84
-2.8: 1.67 0.16 0.00 0.76 0.27 0.00 0.87 0.80
-2.6: 1.30 0.09 0.00 0.42 0.32 0.00 0.64 0.66
-2.4: 1.13 0.09 0.00 0.24 0.35 0.00 0.60 0.53
-2.2: 1.20 0.07 0.00 0.19 0.42 0.00 0.62 0.58
-2.0: 1.24 0.04 0.01 0.17 0.49 0.00 0.58 0.66
-1.8: 1.34 0.04 0.01 0.15 0.57 0.00 0.63 0.71
-1.6: 1.39 0.04 0.01 0.15 0.61 0.00 0.67 0.72
-1.4: 1.41 0.03 0.01 0.15 0.64 0.00 0.68 0.72
-1.2: 1.35 0.02 0.01 0.15 0.63 0.00 0.66 0.68
-1.0: 1.28 0.02 0.01 0.15 0.61 0.00 0.65 0.63
-0.8: 1.17 0.02 0.00 0.15 0.56 0.00 0.59 0.58
-0.6: 0.96 0.04 0.00 0.14 0.44 0.00 0.52 0.44
-0.4: 0.74 0.06 0.00 0.10 0.33 0.00 0.46 0.28
-0.2: 0.43 0.05 0.00 0.05 0.20 0.00 0.36 0.08
0.0: 0.08 0.01 0.00 0.01 0.04 0.00 0.06 0.02
0.8: 0.02 0.00 0.00 0.00 0.01 0.00 0.01 0.01
1.0: 0.07 0.00 0.00 0.00 0.04 0.00 0.04 0.04
1.2: 0.18 0.00 0.00 0.00 0.10 0.00 0.09 0.09
1.4: 0.23 0.00 0.00 0.00 0.14 0.00 0.11 0.12
1.6: 0.21 0.00 0.00 0.00 0.13 0.00 0.11 0.11
1.8: 0.11 0.00 0.00 0.00 0.07 0.00 0.06 0.06
2.2: 0.04 0.03 0.00 0.00 0.00 0.00 0.00 0.04
2.4: 0.26 0.18 0.00 0.00 0.01 0.00 0.00 0.26
2.6: 0.40 0.29 0.00 0.00 0.01 0.01 0.00 0.40
2.8: 0.51 0.38 0.00 0.00 0.01 0.00 0.01 0.50
3.0: 0.37 0.23 0.00 0.00 0.02 0.01 0.03 0.34
3.2: 0.48 0.26 0.00 0.00 0.04 0.01 0.09 0.39
3.4: 0.42 0.12 0.01 0.00 0.04 0.01 0.18 0.23
3.6: 0.43 0.02 0.03 0.00 0.05 0.02 0.23 0.19
3.8: 0.48 0.02 0.03 0.00 0.05 0.02 0.27 0.21
4.0: 0.53 0.02 0.04 0.00 0.06 0.03 0.26 0.27
4.2: 0.44 0.01 0.05 0.00 0.05 0.02 0.23 0.20
4.4: 0.34 0.00 0.07 0.00 0.03 0.02 0.18 0.16
4.6: 0.46 0.01 0.09 0.00 0.03 0.02 0.21 0.25
4.8: 0.44 0.00 0.07 0.00 0.02 0.03 0.21 0.23
5.0: 0.76 0.01 0.15 0.00 0.04 0.05 0.37 0.39
5.2: 0.91 0.01 0.20 0.01 0.05 0.05 0.46 0.45
5.4: 0.90 0.01 0.19 0.01 0.05 0.06 0.44 0.46
5.6: 0.95 0.01 0.20 0.01 0.06 0.06 0.48 0.47
5.8: 0.96 0.01 0.20 0.01 0.06 0.06 0.50 0.47

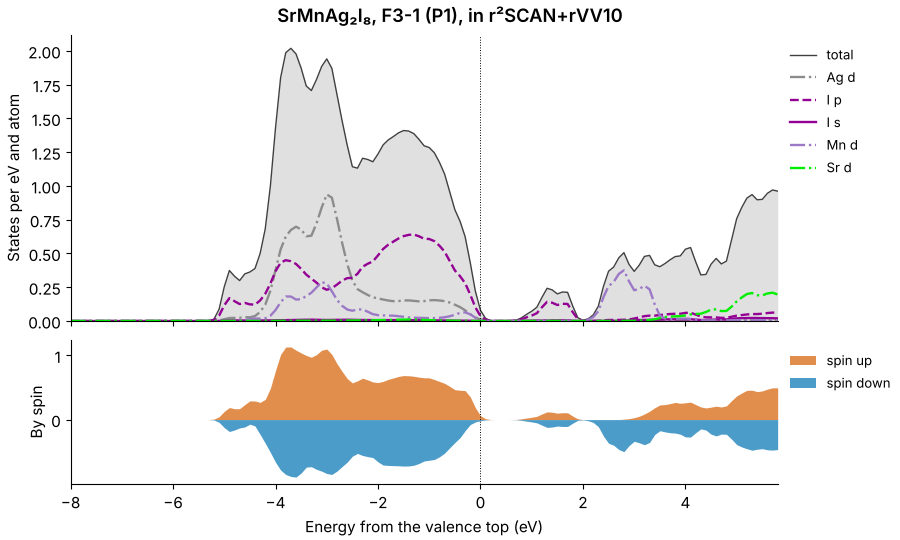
Density of states of F3-1, smeared by 0.1 eV. The gap on the k-mesh is 0.85 eV. The valence top has most weight on I p, and the conduction bottom on I p. No bands along a path were calculated for this cell of 48 atoms.

F3-2, an ordered state, has 48 atoms in the cell that was calculated.
Relaxed:
P1; a 4.458, b 17.416, c 22.761, α 99.2, β 91.3, γ 90.2
Sr 0.679 0.765 0.850
Sr 0.548 0.232 0.366
Sr 0.049 0.917 0.348
Sr 0.656 0.286 0.880
Mn 0.046 0.474 0.364
Mn 0.579 0.671 0.356
Mn 0.225 0.529 0.848
Mn 0.158 0.021 0.868
Ag 0.363 0.036 0.179
Ag 0.911 0.159 0.059
Ag 0.197 0.454 0.020
Ag 0.749 0.759 0.178
Ag 0.570 0.076 0.711
Ag 0.142 0.170 0.581
Ag 0.831 0.385 0.548
Ag 0.158 0.815 0.642
I 0.529 0.906 0.240
I 0.025 0.101 0.292
I 0.945 0.504 0.129
I 0.563 0.048 0.421
I 0.050 0.326 0.296
I 0.575 0.428 0.438
I 0.683 0.360 0.137
I 0.063 0.244 0.479
I 0.540 0.522 0.290
I 0.075 0.627 0.430
I 0.371 0.669 0.096
I 0.417 0.188 0.139
I 0.041 0.718 0.279
I 0.562 0.823 0.419
I 0.883 0.985 0.093
I 0.097 0.822 0.087
I 0.665 0.955 0.787
I 0.159 0.152 0.807
I 0.338 0.431 0.622
I 0.684 0.096 0.943
I 0.152 0.372 0.801
I 0.646 0.482 0.943
I 0.299 0.010 0.534
I 0.163 0.289 0.986
I 0.700 0.565 0.780
I 0.184 0.671 0.922
I 0.496 0.589 0.600
I 0.657 0.208 0.656
I 0.166 0.748 0.744
I 0.193 0.893 0.924
I 0.056 0.974 0.644
I 0.638 0.746 0.575
Sr has 8 I at 3.25–3.81 Å; Mn has 5 or 6 I at 2.75–3.13 Å; Ag has 4 or 5 I at 2.76–3.24 Å; I–I contacts of 2.80–3.02 Å.
By those neighbours, the Sr polyhedra share edges and faces with one another and form chains; the Mn polyhedra share corners and edges with one another and form chains; the Ag polyhedra share corners and edges with one another and form chains. All the bonds between cations and anions together form isolated groups and a three-dimensional network.
Volume 36.34 Å³/atom. Energy +5.0 meV/atom above DFT's lowest, where the learned potential had +6.3 above its own lowest of these.
On the final k-mesh, 5×2×1, the largest force is 0.063 eV/Å.
The gap is 0.84 eV, and the smallest direct one 0.92 eV.
The valence top lies at k = (0.000, 0.000, 0.000) in the calculated cell's axes in the up spin, and is 64% I p, 28% Mn d and 6% Ag d. Its inverse masses along x, y and z are 0.25, 1.86 and -0.02 per electron mass.
The conduction bottom lies at k = (0.400, 0.000, 0.000) in the calculated cell's axes in the down spin, and is 89% I p and 4% Ag d. Its inverse masses along x, y and z are 0.24, 0.03 and -0.03 per electron mass.
The net moment's size is 20.00 μB for the 48 atoms, with Mn 4.32 to 4.33 and I 0.00 to 0.07 in the atoms' spheres.
The relaxation and the bands in r²SCAN+rVV10 took 193.17 CPU core-hours.

S11, an ordered state, has 48 atoms in the cell that was calculated.
Its relaxation, from the learned potential's structure, with the volume in Å³/atom, the pressure in GPa, the largest force in eV/Å and the energy in meV/atom above the last step's:
35.594 +0.59 0.373 +3.39
36.310 +0.22 0.370 +3.17
36.172 +0.09 0.153 +0.84
35.996 +0.07 0.074 +0.37
36.017 -0.04 0.089 +0.29
36.129 -0.04 0.052 +0.15
36.109 -0.03 0.047 +0.05
36.038 +0.02 0.034 0.00
Relaxed:
P1; a 4.481, b 11.212, c 34.821, α 98.6, β 90.2, γ 90.6
Sr 0.638 0.883 0.620
Sr 0.129 0.253 0.968
Sr 0.634 0.375 0.125
Sr 0.133 0.759 0.467
Mn 0.134 0.003 0.746
Mn 0.656 0.115 0.846
Mn 0.156 0.513 0.246
Mn 0.659 0.623 0.345
Ag 0.122 0.216 0.556
Ag 0.481 0.432 0.539
Ag 0.611 0.616 0.673
Ag 0.865 0.513 0.895
Ag 0.004 0.694 0.057
Ag 0.458 0.938 0.040
Ag 0.391 0.109 0.196
Ag 0.859 0.021 0.392
I 0.628 0.467 0.965
I 0.140 0.967 0.558
I 0.121 0.517 0.768
I 0.629 0.671 0.531
I 0.143 0.066 0.671
I 0.632 0.830 0.727
I 0.856 0.415 0.698
I 0.137 0.659 0.624
I 0.634 0.176 0.770
I 0.134 0.944 0.823
I 0.539 0.631 0.841
I 0.626 0.315 0.602
I 0.139 0.292 0.868
I 0.632 0.058 0.921
I 0.986 0.822 0.993
I 0.242 0.727 0.913
I 0.634 0.972 0.463
I 0.134 0.456 0.060
I 0.067 0.011 0.258
I 0.628 0.170 0.032
I 0.142 0.572 0.171
I 0.639 0.338 0.225
I 0.784 0.909 0.187
I 0.128 0.160 0.128
I 0.642 0.685 0.270
I 0.137 0.451 0.322
I 0.530 0.129 0.336
I 0.529 0.807 0.102
I 0.141 0.798 0.367
I 0.635 0.564 0.420
I 0.005 0.327 0.489
I 0.250 0.230 0.408
Sr has 8 I at 3.27–3.85 Å; Mn has 6 I at 2.78–3.09 Å; Ag has 4 I at 2.75–3.08 Å; I–I contacts of 2.79–3.21 Å.
By those neighbours, the Sr polyhedra share edges and faces with one another and form chains; the Mn polyhedra share edges with one another and form chains; the Ag polyhedra share corners and edges with one another and form isolated groups and chains. All the bonds between cations and anions together form isolated groups and a three-dimensional network.

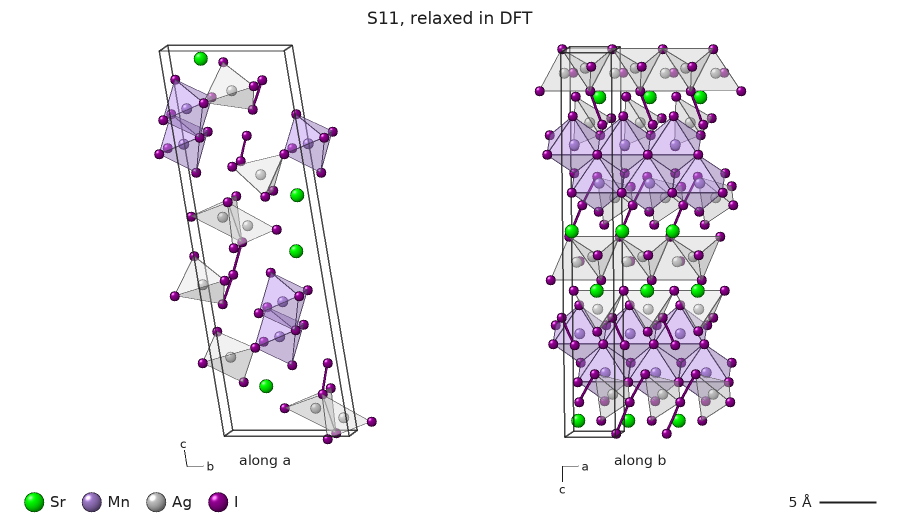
S11, relaxed in DFT, seen along a (left) and along b (right), with its conventional cell outlined. Polyhedra are drawn round Mn and Ag, and the bonds of Sr are left out.

Volume 36.04 Å³/atom. Energy +0.8 meV/atom above DFT's lowest, where the learned potential had +1.9 above its own lowest of these.
On the final k-mesh, 5×2×1, the largest force is 0.047 eV/Å.
The gap is 0.90 eV, and the smallest direct one 0.95 eV.
The valence top lies at k = (0.400, 0.500, 0.000) in the calculated cell's axes in the up spin, and is 65% I p, 26% Mn d and 7% Ag d. Its inverse masses along x, y and z are 0.16, 0.04 and 0.27 per electron mass.
The conduction bottom lies at k = (0.000, 0.000, 0.000) in the calculated cell's axes in the down spin, and is 84% I p, 7% I s and 5% Ag d. Its inverse masses along x, y and z are 0.41, 0.54 and 4.29 per electron mass.
The net moment's size is 20.00 μB for the 48 atoms, with Mn 4.33 and I 0.00 to 0.07 in the atoms' spheres.
The relaxation and the bands in r²SCAN+rVV10 took 96.55 CPU core-hours.
The density of states per eV and atom, smeared by 0.1 eV, against the energy in eV from the valence top. An orbital's share counts only what lies in the atoms' spheres. Energies with no states are left out. Columns: total, Mn d, Sr d, Ag s, Ag d, I p, I d, up, down.
-5.2: 0.08 0.00 0.00 0.00 0.00 0.04 0.00 0.04 0.04
-5.0: 0.32 0.00 0.00 0.00 0.02 0.15 0.00 0.16 0.16
-4.8: 0.26 0.00 0.00 0.00 0.02 0.11 0.00 0.13 0.13
-4.6: 0.18 0.00 0.00 0.00 0.02 0.07 0.00 0.10 0.08
-4.4: 0.28 0.01 0.00 0.00 0.03 0.08 0.00 0.24 0.03
-4.2: 0.73 0.02 0.00 0.01 0.16 0.20 0.00 0.41 0.32
-4.0: 1.22 0.03 0.00 0.01 0.38 0.30 0.00 0.59 0.63
-3.8: 1.77 0.12 0.00 0.01 0.60 0.40 0.00 0.96 0.81
-3.6: 1.95 0.19 0.00 0.01 0.70 0.40 0.00 1.12 0.82
-3.4: 1.79 0.15 0.00 0.00 0.71 0.34 0.00 1.01 0.78
-3.2: 1.92 0.20 0.00 0.00 0.80 0.32 0.00 1.04 0.87
-3.0: 2.04 0.29 0.00 0.00 0.91 0.27 0.00 1.16 0.87
-2.8: 1.55 0.24 0.00 0.01 0.61 0.24 0.00 0.87 0.68
-2.6: 1.15 0.11 0.00 0.01 0.34 0.27 0.00 0.59 0.56
-2.4: 1.08 0.08 0.00 0.00 0.24 0.32 0.00 0.55 0.53
-2.2: 1.17 0.08 0.00 0.00 0.20 0.39 0.00 0.64 0.53
-2.0: 1.09 0.05 0.00 0.00 0.16 0.41 0.00 0.55 0.54
-1.8: 1.27 0.04 0.01 0.00 0.15 0.52 0.00 0.58 0.69
-1.6: 1.39 0.04 0.01 0.00 0.15 0.59 0.00 0.64 0.75
-1.4: 1.42 0.03 0.01 0.00 0.15 0.63 0.00 0.69 0.73
-1.2: 1.37 0.03 0.01 0.00 0.15 0.62 0.00 0.67 0.69
-1.0: 1.47 0.02 0.01 0.00 0.16 0.69 0.00 0.74 0.72
-0.8: 1.42 0.02 0.01 0.00 0.17 0.67 0.00 0.71 0.70
-0.6: 1.18 0.02 0.00 0.00 0.17 0.55 0.00 0.59 0.59
-0.4: 0.83 0.05 0.00 0.00 0.11 0.38 0.00 0.46 0.36
-0.2: 0.50 0.06 0.00 0.00 0.05 0.23 0.00 0.39 0.10
0.0: 0.18 0.03 0.00 0.00 0.01 0.08 0.00 0.18 0.01
0.2: 0.01 0.00 0.00 0.00 0.00 0.00 0.00 0.01 0.00
0.8: 0.02 0.00 0.00 0.00 0.00 0.01 0.00 0.01 0.01
1.0: 0.14 0.00 0.00 0.00 0.00 0.08 0.00 0.07 0.07
1.2: 0.23 0.00 0.00 0.00 0.01 0.14 0.00 0.12 0.12
1.4: 0.17 0.00 0.00 0.00 0.00 0.10 0.00 0.08 0.08
1.6: 0.18 0.00 0.00 0.00 0.00 0.10 0.00 0.09 0.09
1.8: 0.09 0.00 0.00 0.00 0.00 0.06 0.00 0.05 0.05
2.0: 0.01 0.00 0.00 0.00 0.00 0.00 0.00 0.00 0.00
2.2: 0.01 0.01 0.00 0.00 0.00 0.00 0.00 0.00 0.01
2.4: 0.08 0.05 0.00 0.00 0.00 0.00 0.00 0.00 0.08
2.6: 0.35 0.25 0.00 0.00 0.00 0.01 0.01 0.00 0.35
2.8: 0.46 0.35 0.00 0.00 0.00 0.01 0.00 0.00 0.46
3.0: 0.41 0.31 0.00 0.00 0.00 0.01 0.00 0.00 0.41
3.2: 0.39 0.24 0.00 0.01 0.00 0.02 0.01 0.04 0.35
3.4: 0.42 0.26 0.00 0.00 0.00 0.03 0.01 0.05 0.37
3.6: 0.31 0.05 0.01 0.01 0.00 0.03 0.01 0.21 0.10
3.8: 0.39 0.01 0.02 0.03 0.00 0.05 0.02 0.25 0.14
4.0: 0.58 0.02 0.04 0.05 0.00 0.07 0.03 0.27 0.31
4.2: 0.60 0.02 0.04 0.05 0.00 0.07 0.03 0.28 0.31
4.4: 0.37 0.01 0.03 0.03 0.00 0.04 0.02 0.23 0.14
4.6: 0.35 0.00 0.07 0.01 0.00 0.03 0.02 0.17 0.17
4.8: 0.44 0.01 0.08 0.01 0.00 0.02 0.02 0.19 0.25
5.0: 0.61 0.01 0.11 0.00 0.01 0.03 0.04 0.30 0.31
5.2: 0.76 0.01 0.14 0.01 0.01 0.04 0.05 0.36 0.40
5.4: 0.97 0.01 0.20 0.01 0.01 0.05 0.06 0.51 0.47
5.6: 1.01 0.01 0.19 0.01 0.01 0.06 0.07 0.49 0.52

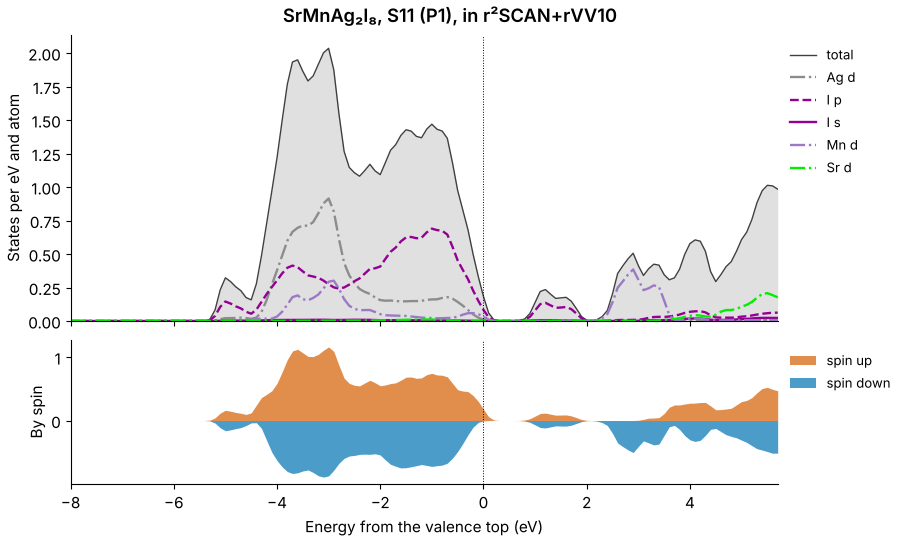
Density of states of S11, smeared by 0.1 eV. The gap on the k-mesh is 0.90 eV. The valence top has most weight on I p, and the conduction bottom on I p. No bands along a path were calculated for this cell of 48 atoms.

S14, an ordered state, has 48 atoms in the cell that was calculated.
Its relaxation, from the learned potential's structure, with the volume in Å³/atom, the pressure in GPa, the largest force in eV/Å and the energy in meV/atom above the last step's:
35.436 +0.60 0.295 +8.15
36.149 +0.21 0.304 +7.55
36.056 +0.10 0.132 +5.65
35.984 +0.05 0.098 +5.40
35.988 -0.04 0.104 +5.32
36.028 -0.04 0.040 +5.15
36.028 -0.07 0.091 +0.62
35.312 +0.29 0.108 +1.35
35.947 0.00 0.028 0.00
Relaxed:
P1; a 4.429, b 17.550, c 22.456, α 81.3, β 89.4, γ 89.8
Sr 0.308 0.271 0.619
Sr 0.808 0.956 0.634
Sr 0.328 0.233 0.120
Sr 0.829 0.924 0.136
Mn 0.783 0.512 0.628
Mn 0.281 0.711 0.633
Mn 0.825 0.479 0.118
Mn 0.305 0.678 0.129
Ag 0.829 0.156 0.812
Ag 0.534 0.119 0.945
Ag 0.469 0.360 0.936
Ag 0.078 0.818 0.803
Ag 0.994 0.123 0.310
Ag 0.480 0.069 0.445
Ag 0.585 0.412 0.451
Ag 0.095 0.780 0.304
I 0.310 0.955 0.742
I 0.805 0.144 0.691
I 0.734 0.577 0.875
I 0.308 0.082 0.561
I 0.800 0.365 0.695
I 0.302 0.469 0.549
I 0.970 0.430 0.861
I 0.816 0.273 0.511
I 0.289 0.561 0.702
I 0.798 0.662 0.559
I 0.392 0.722 0.896
I 0.327 0.237 0.852
I 0.792 0.757 0.709
I 0.306 0.857 0.563
I 0.990 0.024 0.899
I 0.718 0.871 0.900
I 0.327 0.919 0.244
I 0.824 0.109 0.195
I 0.927 0.516 0.365
I 0.340 0.051 0.062
I 0.824 0.333 0.190
I 0.333 0.434 0.043
I 0.206 0.371 0.354
I 0.833 0.242 0.008
I 0.324 0.527 0.194
I 0.823 0.632 0.054
I 0.428 0.675 0.390
I 0.463 0.204 0.353
I 0.817 0.721 0.208
I 0.324 0.827 0.064
I 0.956 0.987 0.402
I 0.704 0.821 0.401
Sr has 8 I at 3.26–3.75 Å; Mn has 6 I at 2.78–3.05 Å; Ag has 4 or 5 I at 2.74–3.21 Å; I–I contacts of 2.85–3.14 Å.
By those neighbours, the Sr polyhedra share edges and faces with one another and form chains; the Mn polyhedra share edges with one another and form chains; the Ag polyhedra share corners and edges with one another and form isolated groups and chains. All the bonds between cations and anions together form isolated groups and a three-dimensional network.

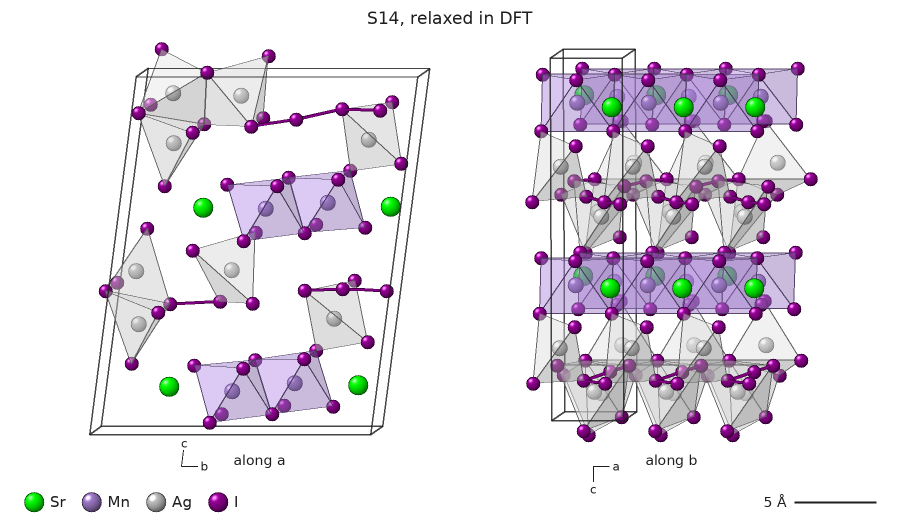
S14, relaxed in DFT, seen along a (left) and along b (right), with its conventional cell outlined. Polyhedra are drawn round Mn and Ag, and the bonds of Sr are left out.

Volume 35.95 Å³/atom. Energy +0.1 meV/atom above DFT's lowest, where the learned potential had +2.1 above its own lowest of these.
On the final k-mesh, 5×2×1, the largest force is 0.028 eV/Å.
The gap is 0.84 eV, and direct to within 0.005 eV.
The valence top lies at k = (0.000, 0.000, 0.000) in the calculated cell's axes in the up spin, and is 66% I p, 22% Mn d and 10% Ag d. Its inverse masses along x, y and z are 0.37, 1.84 and 0.24 per electron mass.
The conduction bottom lies at k = (0.000, 0.000, 0.000) in the calculated cell's axes in the down spin, and is 84% I p, 7% I s and 5% Ag d. Its inverse masses along x, y and z are 0.38, 5.51 and 0.14 per electron mass.
The net moment's size is 20.00 μB for the 48 atoms, with Mn 4.33 and I 0.00 to 0.07 in the atoms' spheres.
The relaxation and the bands in r²SCAN+rVV10 took 13612 s on 60 CPU cores (Intel(R) Xeon(R) Processor), not counting earlier runs of it.
The density of states per eV and atom, smeared by 0.1 eV, against the energy in eV from the valence top. An orbital's share counts only what lies in the atoms' spheres. Energies with no states are left out. Columns: total, Mn d, Sr d, Ag s, Ag d, I p, I d, up, down.
-5.4: 0.03 0.00 0.00 0.00 0.00 0.01 0.00 0.01 0.01
-5.2: 0.17 0.00 0.00 0.00 0.01 0.08 0.00 0.09 0.09
-5.0: 0.22 0.00 0.00 0.00 0.01 0.10 0.00 0.11 0.11
-4.8: 0.28 0.00 0.00 0.00 0.02 0.12 0.00 0.14 0.14
-4.6: 0.14 0.00 0.00 0.00 0.02 0.06 0.00 0.08 0.06
-4.4: 0.32 0.01 0.00 0.00 0.04 0.10 0.00 0.26 0.06
-4.2: 0.75 0.02 0.00 0.01 0.17 0.20 0.00 0.42 0.32
-4.0: 1.16 0.03 0.00 0.01 0.36 0.29 0.00 0.56 0.60
-3.8: 1.72 0.12 0.00 0.01 0.56 0.40 0.00 0.95 0.77
-3.6: 1.93 0.19 0.00 0.01 0.67 0.40 0.00 1.10 0.83
-3.4: 1.96 0.16 0.00 0.01 0.80 0.37 0.00 1.10 0.86
-3.2: 1.90 0.20 0.00 0.00 0.82 0.31 0.00 1.04 0.86
-3.0: 2.00 0.29 0.00 0.00 0.91 0.26 0.00 1.15 0.86
-2.8: 1.44 0.23 0.00 0.00 0.56 0.23 0.00 0.81 0.64
-2.6: 1.17 0.12 0.00 0.00 0.36 0.27 0.00 0.59 0.58
-2.4: 1.16 0.09 0.00 0.00 0.27 0.34 0.00 0.60 0.56
-2.2: 1.14 0.08 0.00 0.00 0.20 0.38 0.00 0.62 0.51
-2.0: 1.10 0.05 0.00 0.00 0.16 0.41 0.00 0.55 0.55
-1.8: 1.27 0.04 0.01 0.00 0.16 0.51 0.00 0.58 0.69
-1.6: 1.41 0.04 0.01 0.00 0.15 0.60 0.00 0.65 0.75
-1.4: 1.49 0.03 0.01 0.00 0.15 0.67 0.00 0.72 0.77
-1.2: 1.39 0.03 0.01 0.00 0.15 0.64 0.00 0.69 0.70
-1.0: 1.45 0.02 0.01 0.00 0.15 0.69 0.00 0.72 0.73
-0.8: 1.41 0.02 0.01 0.00 0.17 0.67 0.00 0.72 0.69
-0.6: 1.10 0.02 0.00 0.00 0.16 0.52 0.00 0.55 0.54
-0.4: 0.77 0.05 0.00 0.00 0.11 0.35 0.00 0.43 0.34
-0.2: 0.52 0.06 0.00 0.00 0.05 0.24 0.00 0.41 0.11
0.0: 0.18 0.03 0.00 0.00 0.01 0.08 0.00 0.18 0.00
0.2: 0.01 0.00 0.00 0.00 0.00 0.00 0.00 0.01 0.00
0.8: 0.05 0.00 0.00 0.00 0.00 0.03 0.00 0.03 0.03
1.0: 0.18 0.00 0.00 0.00 0.01 0.10 0.00 0.09 0.09
1.2: 0.23 0.00 0.00 0.00 0.01 0.13 0.00 0.11 0.11
1.4: 0.11 0.00 0.00 0.00 0.00 0.07 0.00 0.06 0.06
1.6: 0.15 0.00 0.00 0.00 0.00 0.09 0.00 0.08 0.08
1.8: 0.09 0.00 0.00 0.00 0.00 0.06 0.00 0.05 0.05
2.0: 0.01 0.00 0.00 0.00 0.00 0.01 0.00 0.01 0.01
2.2: 0.01 0.01 0.00 0.00 0.00 0.00 0.00 0.00 0.01
2.4: 0.07 0.05 0.00 0.00 0.00 0.00 0.00 0.00 0.07
2.6: 0.34 0.24 0.00 0.00 0.00 0.01 0.01 0.00 0.34
2.8: 0.47 0.35 0.00 0.00 0.00 0.01 0.00 0.00 0.47
3.0: 0.43 0.32 0.00 0.00 0.00 0.01 0.00 0.01 0.43
3.2: 0.40 0.24 0.00 0.01 0.00 0.02 0.01 0.04 0.36
3.4: 0.47 0.25 0.00 0.01 0.00 0.04 0.01 0.09 0.37
3.6: 0.38 0.05 0.01 0.03 0.00 0.04 0.02 0.24 0.13
3.8: 0.37 0.01 0.02 0.03 0.00 0.04 0.02 0.21 0.16
4.0: 0.54 0.02 0.04 0.05 0.00 0.06 0.02 0.24 0.30
4.2: 0.53 0.02 0.03 0.05 0.00 0.07 0.02 0.27 0.26
4.4: 0.38 0.01 0.04 0.03 0.00 0.04 0.02 0.23 0.15
4.6: 0.33 0.00 0.07 0.01 0.00 0.02 0.02 0.16 0.17
4.8: 0.46 0.01 0.08 0.01 0.00 0.03 0.03 0.20 0.26
5.0: 0.52 0.01 0.08 0.00 0.00 0.03 0.03 0.26 0.26
5.2: 0.73 0.01 0.14 0.01 0.01 0.04 0.04 0.35 0.38
5.4: 0.94 0.01 0.19 0.01 0.01 0.05 0.06 0.48 0.47
5.6: 1.03 0.01 0.21 0.01 0.01 0.06 0.07 0.51 0.52
5.8: 1.00 0.01 0.18 0.00 0.01 0.06 0.07 0.49 0.50

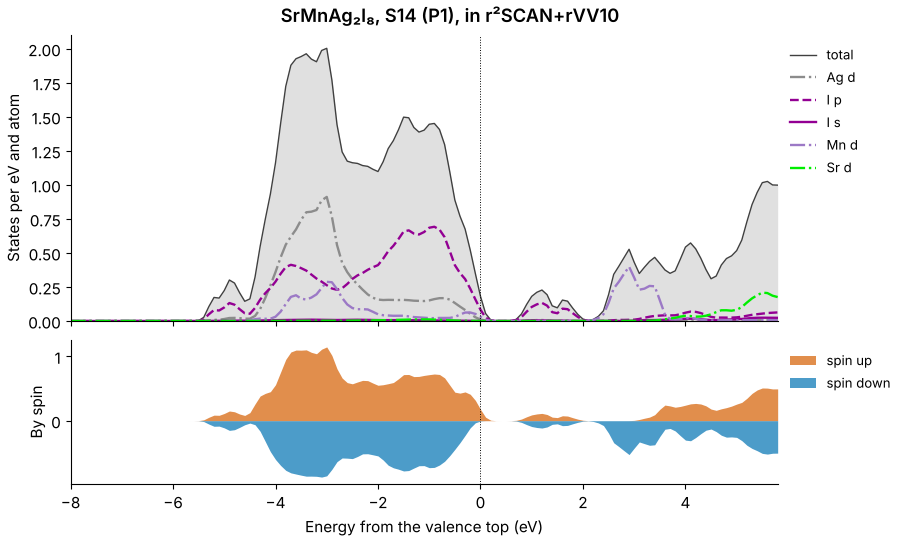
Density of states of S14, smeared by 0.1 eV. The gap on the k-mesh is 0.84 eV. The valence top has most weight on I p, and the conduction bottom on I p. No bands along a path were calculated for this cell of 48 atoms.

S143, an ordered state, has 24 atoms in the cell that was calculated.
Relaxed:
P1; a 4.422, b 11.118, c 17.969, α 95.8, β 90.1, γ 90.6
Sr 0.138 0.722 0.261
Sr 0.643 0.705 0.942
Mn 0.628 0.727 0.507
Mn 0.132 0.717 0.700
Ag 0.935 0.375 0.069
Ag 0.099 0.033 0.985
Ag 0.622 0.034 0.397
Ag 0.826 0.342 0.811
I 0.133 0.481 0.937
I 0.639 0.574 0.142
I 0.702 0.267 0.455
I 0.148 0.835 0.063
I 0.635 0.594 0.368
I 0.144 0.888 0.457
I 0.095 0.275 0.287
I 0.646 0.937 0.250
I 0.132 0.578 0.559
I 0.645 0.866 0.649
I 0.319 0.196 0.760
I 0.311 0.223 0.143
I 0.640 0.569 0.755
I 0.147 0.857 0.843
I 0.615 0.182 0.968
I 0.519 0.234 0.606
Sr has 7 or 8 I at 3.27–3.89 Å; Mn has 6 I at 2.78–3.08 Å; Ag has 4 I at 2.71–3.09 Å; I–I contacts of 2.76–2.97 Å.
By those neighbours, the Sr polyhedra share corners and faces with one another and form chains; the Mn polyhedra share edges with one another and form chains; the Ag polyhedra share corners with one another and form chains. All the bonds between cations and anions together form isolated groups and a three-dimensional network.
Volume 36.61 Å³/atom. Energy +10.1 meV/atom above DFT's lowest, where the learned potential had +7.0 above its own lowest of these.
On the final k-mesh, 5×2×2, the largest force is 0.035 eV/Å.
The gap is 1.16 eV, and direct to within 0.005 eV.
The valence top lies at Γ in the up spin, and is 74% I p, 19% Ag d and 6% Mn d. Its inverse masses along x, y and z are 0.38, 0.19 and 0.27 per electron mass.
The conduction bottom lies at Γ in the up spin, and is 85% I p, 7% I s and 4% Ag d. Its inverse masses along x, y and z are 0.76, 0.12 and 5.03 per electron mass.
The net moment's size is 10.00 μB for the 24 atoms, with Mn 4.34 and I 0.00 to 0.07 in the atoms' spheres.
The relaxation and the bands in r²SCAN+rVV10 took 38.8 CPU core-hours.

S15, an ordered state, has 48 atoms in the cell that was calculated.
Its relaxation, from the learned potential's structure, with the volume in Å³/atom, the pressure in GPa, the largest force in eV/Å and the energy in meV/atom above the last step's:
35.461 +0.59 0.293 +2.92
36.175 +0.23 0.305 +2.38
36.112 +0.08 0.137 +0.57
36.035 +0.04 0.077 +0.25
36.023 -0.03 0.039 +0.07
36.023 -0.07 0.103 -4.55
35.307 +0.30 0.114 -3.76
36.023 -0.03 0.040 +0.07
36.748 -0.37 0.033 +0.87
36.029 -0.01 0.027 0.00
Relaxed:
P1; a 4.472, b 17.482, c 22.390, α 81.2, β 89.0, γ 89.9
Sr 0.310 0.272 0.621
Sr 0.803 0.960 0.635
Sr 0.337 0.238 0.119
Sr 0.836 0.929 0.135
Mn 0.782 0.514 0.626
Mn 0.286 0.711 0.627
Mn 0.822 0.484 0.117
Mn 0.302 0.683 0.129
Ag 0.852 0.157 0.815
Ag 0.574 0.125 0.944
Ag 0.473 0.365 0.934
Ag 0.247 0.799 0.784
Ag 0.012 0.125 0.309
Ag 0.493 0.074 0.445
Ag 0.580 0.412 0.450
Ag 0.091 0.785 0.303
I 0.296 0.956 0.742
I 0.805 0.145 0.693
I 0.731 0.584 0.876
I 0.310 0.085 0.561
I 0.800 0.368 0.695
I 0.305 0.471 0.549
I 0.974 0.437 0.861
I 0.821 0.276 0.512
I 0.289 0.565 0.700
I 0.804 0.664 0.556
I 0.392 0.728 0.898
I 0.351 0.241 0.851
I 0.789 0.759 0.708
I 0.305 0.860 0.563
I 0.016 0.024 0.901
I 0.735 0.876 0.900
I 0.330 0.924 0.243
I 0.831 0.114 0.194
I 0.920 0.518 0.365
I 0.353 0.057 0.061
I 0.828 0.337 0.189
I 0.339 0.438 0.042
I 0.204 0.374 0.354
I 0.848 0.249 0.007
I 0.324 0.531 0.193
I 0.829 0.637 0.054
I 0.417 0.681 0.389
I 0.475 0.208 0.352
I 0.816 0.725 0.207
I 0.331 0.832 0.064
I 0.967 0.990 0.403
I 0.699 0.825 0.400
Sr has 8 I at 3.26–3.72 Å; Mn has 6 I at 2.77–3.11 Å; Ag has 4 or 5 I at 2.74–3.30 Å; I–I contacts of 2.85–3.14 Å.
By those neighbours, the Sr polyhedra share edges and faces with one another and form chains; the Mn polyhedra share edges with one another and form chains; the Ag polyhedra share corners and edges with one another and form isolated groups and chains. All the bonds between cations and anions together form isolated groups and a three-dimensional network.

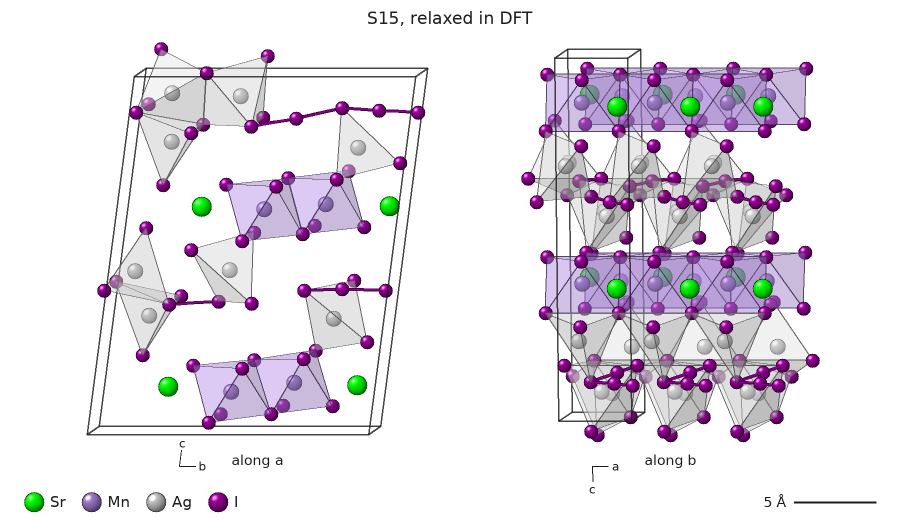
S15, relaxed in DFT, seen along a (left) and along b (right), with its conventional cell outlined. Polyhedra are drawn round Mn and Ag, and the bonds of Sr are left out.

Volume 36.03 Å³/atom. Energy +1.0 meV/atom above DFT's lowest, where the learned potential had +2.1 above its own lowest of these.
On the final k-mesh, 5×2×1, the largest force is 0.076 eV/Å.
The gap is 0.83 eV, and direct to within 0.005 eV.
The valence top lies at k = (0.000, 0.000, 0.000) in the calculated cell's axes in the up spin, and is 66% I p, 21% Mn d and 11% Ag d. Its inverse masses along x, y and z are 0.28, 1.68 and 0.05 per electron mass.
The conduction bottom lies at k = (0.000, 0.000, 0.000) in the calculated cell's axes in the down spin, and is 84% I p, 7% I s and 5% Ag d. Its inverse masses along x, y and z are 0.33, 5.03 and 0.05 per electron mass.
The net moment's size is 20.00 μB for the 48 atoms, with Mn 4.33 and I 0.00 to 0.07 in the atoms' spheres.
The relaxation and the bands in r²SCAN+rVV10 took 7978 s on 60 CPU cores (Intel(R) Xeon(R) Processor), not counting earlier runs of it.
The density of states per eV and atom, smeared by 0.1 eV, against the energy in eV from the valence top. An orbital's share counts only what lies in the atoms' spheres. Energies with no states are left out. Columns: total, Mn d, Sr d, Ag s, Ag d, I p, I d, up, down.
-5.2: 0.10 0.00 0.00 0.00 0.01 0.05 0.00 0.05 0.05
-5.0: 0.31 0.00 0.00 0.00 0.02 0.14 0.00 0.15 0.15
-4.8: 0.25 0.00 0.00 0.00 0.02 0.11 0.00 0.13 0.12
-4.6: 0.22 0.00 0.00 0.00 0.02 0.08 0.00 0.15 0.08
-4.4: 0.32 0.01 0.00 0.00 0.03 0.10 0.00 0.24 0.08
-4.2: 0.78 0.02 0.00 0.01 0.18 0.21 0.00 0.43 0.36
-4.0: 1.29 0.07 0.00 0.01 0.38 0.32 0.00 0.67 0.61
-3.8: 1.68 0.14 0.00 0.01 0.55 0.38 0.00 0.94 0.74
-3.6: 1.90 0.17 0.00 0.01 0.68 0.40 0.00 1.06 0.84
-3.4: 1.88 0.17 0.00 0.00 0.74 0.36 0.00 1.06 0.83
-3.2: 1.92 0.22 0.00 0.00 0.80 0.31 0.00 1.06 0.86
-3.0: 1.99 0.28 0.00 0.00 0.91 0.26 0.00 1.13 0.86
-2.8: 1.46 0.20 0.00 0.01 0.60 0.24 0.00 0.80 0.66
-2.6: 1.20 0.11 0.00 0.01 0.38 0.28 0.00 0.60 0.60
-2.4: 1.16 0.08 0.00 0.00 0.27 0.34 0.00 0.61 0.56
-2.2: 1.14 0.07 0.00 0.00 0.20 0.38 0.00 0.61 0.53
-2.0: 1.11 0.05 0.00 0.00 0.16 0.42 0.00 0.55 0.57
-1.8: 1.26 0.04 0.01 0.00 0.15 0.51 0.00 0.57 0.69
-1.6: 1.43 0.04 0.01 0.00 0.16 0.61 0.00 0.68 0.75
-1.4: 1.47 0.03 0.01 0.00 0.15 0.65 0.00 0.70 0.76
-1.2: 1.41 0.03 0.01 0.00 0.15 0.65 0.00 0.71 0.70
-1.0: 1.45 0.02 0.01 0.00 0.15 0.69 0.00 0.73 0.73
-0.8: 1.34 0.02 0.01 0.00 0.16 0.64 0.00 0.68 0.66
-0.6: 1.09 0.03 0.00 0.00 0.15 0.51 0.00 0.56 0.53
-0.4: 0.76 0.05 0.00 0.00 0.10 0.35 0.00 0.44 0.32
-0.2: 0.49 0.05 0.00 0.00 0.05 0.23 0.00 0.38 0.11
0.0: 0.15 0.02 0.00 0.00 0.01 0.07 0.00 0.14 0.01
0.2: 0.01 0.00 0.00 0.00 0.00 0.00 0.00 0.01 0.00
0.8: 0.03 0.00 0.00 0.00 0.00 0.02 0.00 0.01 0.01
1.0: 0.11 0.00 0.00 0.00 0.00 0.06 0.00 0.05 0.05
1.2: 0.28 0.00 0.00 0.00 0.01 0.16 0.00 0.14 0.14
1.4: 0.15 0.00 0.00 0.00 0.00 0.09 0.00 0.07 0.08
1.6: 0.09 0.00 0.00 0.00 0.00 0.06 0.00 0.05 0.05
1.8: 0.13 0.00 0.00 0.00 0.00 0.08 0.00 0.06 0.06
2.0: 0.04 0.00 0.00 0.00 0.00 0.02 0.00 0.02 0.02
2.2: 0.03 0.02 0.00 0.00 0.00 0.00 0.00 0.00 0.03
2.4: 0.18 0.12 0.00 0.00 0.00 0.00 0.00 0.00 0.18
2.6: 0.36 0.26 0.00 0.00 0.00 0.01 0.01 0.00 0.36
2.8: 0.49 0.37 0.00 0.00 0.00 0.01 0.01 0.00 0.49
3.0: 0.41 0.28 0.00 0.00 0.00 0.01 0.01 0.02 0.39
3.2: 0.41 0.24 0.00 0.01 0.00 0.03 0.01 0.06 0.35
3.4: 0.35 0.18 0.00 0.01 0.00 0.03 0.01 0.09 0.27
3.6: 0.33 0.03 0.01 0.02 0.00 0.04 0.01 0.22 0.11
3.8: 0.43 0.01 0.03 0.04 0.00 0.05 0.02 0.23 0.20
4.0: 0.58 0.02 0.04 0.05 0.00 0.07 0.03 0.28 0.31
4.2: 0.48 0.01 0.03 0.04 0.00 0.06 0.02 0.24 0.24
4.4: 0.35 0.01 0.04 0.02 0.00 0.04 0.02 0.20 0.15
4.6: 0.35 0.00 0.06 0.01 0.00 0.03 0.02 0.18 0.17
4.8: 0.46 0.01 0.08 0.01 0.00 0.03 0.03 0.20 0.26
5.0: 0.55 0.01 0.09 0.01 0.00 0.03 0.03 0.27 0.28
5.2: 0.80 0.01 0.15 0.01 0.01 0.04 0.05 0.39 0.41
5.4: 0.98 0.01 0.20 0.01 0.01 0.05 0.06 0.50 0.48
5.6: 0.99 0.01 0.20 0.01 0.01 0.06 0.06 0.49 0.50
5.8: 1.00 0.01 0.18 0.00 0.01 0.06 0.07 0.51 0.50

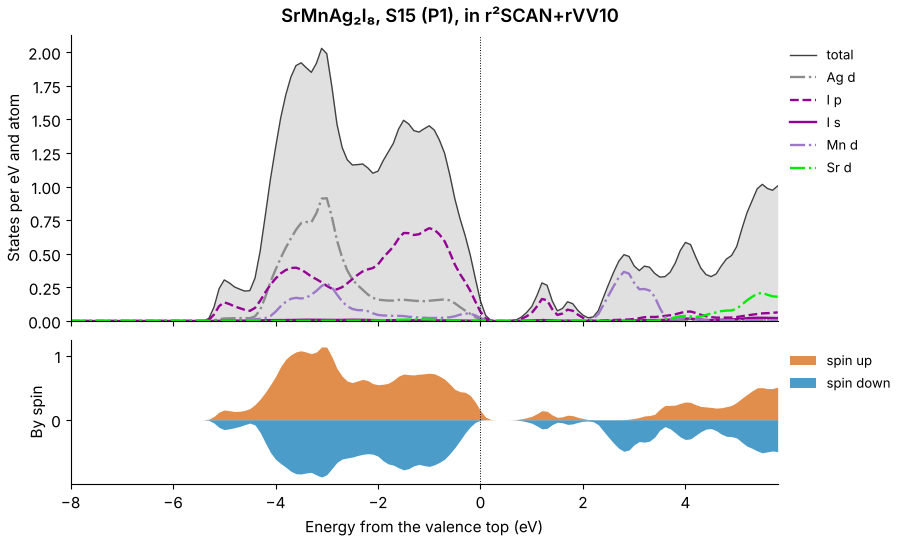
Density of states of S15, smeared by 0.1 eV. The gap on the k-mesh is 0.83 eV. The valence top has most weight on I p, and the conduction bottom on I p. No bands along a path were calculated for this cell of 48 atoms.

S19, an ordered state, has 24 atoms in the cell that was calculated.
Its relaxation, from the learned potential's structure, with the volume in Å³/atom, the pressure in GPa, the largest force in eV/Å and the energy in meV/atom above the last step's:
35.531 +0.60 0.295 +2.94
36.246 +0.32 0.330 +2.80
36.213 +0.03 0.085 +0.32
35.924 +0.05 0.065 +0.25
36.029 +0.02 0.025 0.00
Relaxed:
P21; a 11.292, b 4.489, c 17.367, α 90.0, β 100.8, γ 90.0
Sr 2a 0.482 0.186 0.843
Mn 2a 0.496 0.713 0.599
Ag 2a 0.863 0.514 0.973
Ag 2a 0.146 0.923 0.693
I 2a 0.734 0.183 0.165
I 2a 0.630 0.687 0.973
I 2a 0.979 0.595 0.580
I 2a 0.631 0.691 0.750
I 2a 0.343 0.195 0.641
I 2a 0.953 0.310 0.724
I 2a 0.643 0.193 0.553
I 2a 0.946 0.045 0.890
Sr has 8 I at 3.28–3.65 Å; Mn has 6 I at 2.77–3.07 Å; Ag has 4 I at 2.75–3.02 Å; I–I contacts of 2.88–3.13 Å.
By those neighbours, the Sr polyhedra share edges and faces with one another and form chains; the Mn polyhedra share edges with one another and form chains; the Ag polyhedra share corners and edges with one another and form isolated groups and chains. All the bonds between cations and anions together form a three-dimensional network.

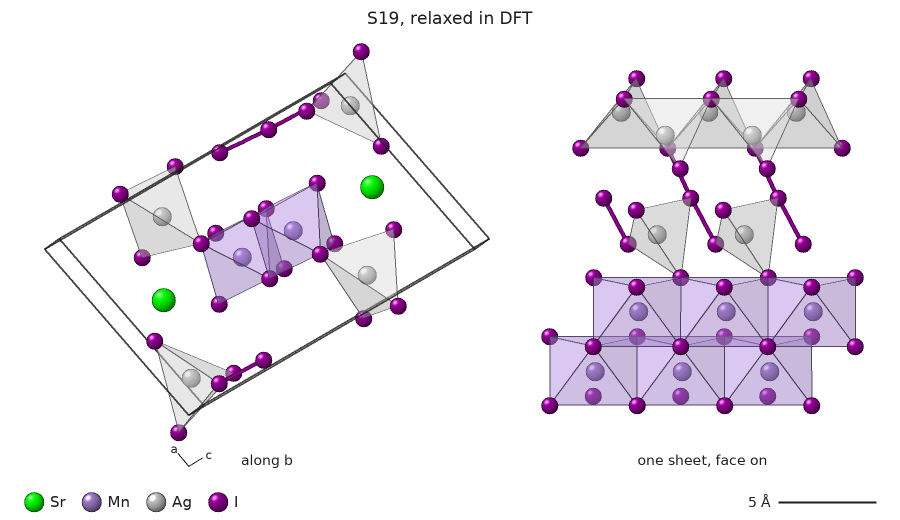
S19, relaxed in DFT, seen along b (left) and as one sheet, face on (right), with its conventional cell outlined. Polyhedra are drawn round Mn and Ag, and the bonds of Sr are left out.

Volume 36.03 Å³/atom. Energy +1.1 meV/atom above DFT's lowest, where the learned potential had +2.2 above its own lowest of these.
On the final k-mesh, 5×2×2, the largest force is 0.051 eV/Å.
The gap is 0.83 eV, and the smallest direct one 0.91 eV.
The valence top lies at 0.5 of the way from D to B in the up spin, and is 67% I p, 24% Mn d and 7% Ag d. Its inverse masses along x, y and z are 0.23, 0.80 and 1.26 per electron mass.
The conduction bottom lies at Γ in the down spin, and is 84% I p, 7% I s and 5% Ag d. Its inverse masses along x, y and z are 0.59, 0.33 and 4.86 per electron mass.
The net moment's size is 10.00 μB for the 24 atoms, with Mn 4.33 and I 0.00 to 0.07 in the atoms' spheres.
The relaxation and the bands in r²SCAN+rVV10 took 48.55 CPU core-hours.
The bands nearest the valence top, in eV from it, for the up spin:
Γ: -0.35 -0.30 -0.23 -0.04 0.87 1.75 3.20 3.21
Z: -0.45 -0.45 -0.09 -0.09 1.16 1.16 3.57 3.57
D: -0.44 -0.44 -0.12 -0.12 1.23 1.23 3.53 3.53
B: -0.36 -0.30 -0.20 -0.20 1.31 1.35 3.21 3.42
A: -0.41 -0.32 -0.19 -0.12 1.31 1.40 3.29 3.70
E: -0.38 -0.38 -0.06 -0.06 1.23 1.23 3.59 3.59
C_2: -0.37 -0.37 -0.04 -0.04 1.16 1.16 3.60 3.60
Y_2: -0.32 -0.24 -0.21 -0.01 0.90 1.75 3.29 3.61
0.5 of the way from Γ to Z: -0.30 -0.25 -0.19 -0.06 1.04 1.54 3.75 3.94
0.5 of the way from Z to D: -0.44 -0.44 -0.11 -0.11 1.20 1.20 3.55 3.55
0.5 of the way from D to B: -0.33 -0.28 -0.21 0.04 1.27 1.30 3.81 3.86
0.5 of the way from B to Γ: -0.36 -0.30 -0.27 -0.09 1.02 1.63 3.20 3.31
0.5 of the way from Γ to A: -0.34 -0.30 -0.22 -0.09 1.04 1.62 3.24 3.44
0.5 of the way from A to E: -0.38 -0.29 -0.21 0.00 1.26 1.30 3.65 3.82
0.5 of the way from E to Z: -0.41 -0.41 -0.08 -0.08 1.19 1.19 3.59 3.59
0.5 of the way from Z to C_2: -0.40 -0.40 -0.07 -0.07 1.16 1.16 3.59 3.59
0.5 of the way from C_2 to Y_2: -0.40 -0.29 -0.13 -0.10 1.05 1.53 3.63 3.81
0.5 of the way from Y_2 to Γ: -0.32 -0.29 -0.22 -0.02 0.89 1.75 3.24 3.41
The bands nearest the valence top, in eV from it, for the down spin:
Γ: -0.55 -0.40 -0.34 -0.23 0.87 1.75 2.35 2.56
Z: -0.70 -0.70 -0.52 -0.52 1.16 1.16 2.56 2.56
D: -0.74 -0.74 -0.58 -0.58 1.23 1.23 2.56 2.56
B: -0.50 -0.42 -0.35 -0.34 1.32 1.35 2.35 2.56
A: -0.56 -0.54 -0.39 -0.32 1.31 1.40 2.35 2.55
E: -0.72 -0.72 -0.57 -0.57 1.23 1.23 2.56 2.56
C_2: -0.74 -0.74 -0.45 -0.45 1.16 1.16 2.56 2.56
Y_2: -0.59 -0.54 -0.48 -0.21 0.90 1.75 2.35 2.55
0.5 of the way from Γ to Z: -0.62 -0.46 -0.43 -0.38 1.04 1.54 2.61 2.67
0.5 of the way from Z to D: -0.72 -0.72 -0.56 -0.56 1.20 1.20 2.56 2.56
0.5 of the way from D to B: -0.59 -0.48 -0.45 -0.36 1.27 1.30 2.61 2.66
0.5 of the way from B to Γ: -0.52 -0.39 -0.35 -0.28 1.02 1.63 2.35 2.56
0.5 of the way from Γ to A: -0.53 -0.49 -0.41 -0.26 1.05 1.63 2.35 2.55
0.5 of the way from A to E: -0.61 -0.56 -0.39 -0.37 1.26 1.30 2.60 2.65
0.5 of the way from E to Z: -0.71 -0.71 -0.53 -0.53 1.20 1.20 2.56 2.56
0.5 of the way from Z to C_2: -0.72 -0.72 -0.48 -0.48 1.16 1.16 2.56 2.56
0.5 of the way from C_2 to Y_2: -0.67 -0.58 -0.47 -0.35 1.05 1.54 2.60 2.66
0.5 of the way from Y_2 to Γ: -0.55 -0.49 -0.41 -0.21 0.89 1.75 2.35 2.55
The density of states per eV and atom, smeared by 0.1 eV, against the energy in eV from the valence top. An orbital's share counts only what lies in the atoms' spheres. Energies with no states are left out. Columns: total, Mn d, Sr d, Ag s, Ag d, I p, I d, up, down.
-5.2: 0.02 0.00 0.00 0.00 0.00 0.01 0.00 0.01 0.01
-5.0: 0.30 0.00 0.00 0.00 0.02 0.13 0.00 0.15 0.15
-4.8: 0.37 0.00 0.00 0.00 0.03 0.16 0.00 0.18 0.19
-4.6: 0.16 0.00 0.00 0.00 0.02 0.06 0.00 0.09 0.07
-4.4: 0.29 0.02 0.00 0.00 0.02 0.09 0.00 0.26 0.03
-4.2: 0.62 0.02 0.00 0.01 0.11 0.18 0.00 0.34 0.28
-4.0: 1.18 0.04 0.00 0.01 0.34 0.30 0.00 0.57 0.61
-3.8: 1.75 0.13 0.00 0.01 0.58 0.40 0.00 0.98 0.78
-3.6: 2.01 0.18 0.00 0.01 0.72 0.43 0.00 1.13 0.88
-3.4: 2.00 0.16 0.00 0.01 0.83 0.37 0.00 1.12 0.88
-3.2: 1.89 0.20 0.00 0.00 0.79 0.32 0.00 1.03 0.86
-3.0: 2.02 0.29 0.00 0.00 0.92 0.26 0.00 1.15 0.87
-2.8: 1.44 0.23 0.00 0.01 0.55 0.23 0.00 0.81 0.63
-2.6: 1.11 0.11 0.00 0.00 0.32 0.27 0.00 0.56 0.54
-2.4: 1.08 0.08 0.00 0.00 0.25 0.31 0.00 0.55 0.53
-2.2: 1.18 0.08 0.00 0.00 0.22 0.38 0.00 0.64 0.54
-2.0: 1.07 0.05 0.00 0.00 0.17 0.39 0.00 0.55 0.52
-1.8: 1.25 0.04 0.01 0.00 0.15 0.50 0.00 0.55 0.70
-1.6: 1.39 0.04 0.01 0.00 0.16 0.59 0.00 0.66 0.74
-1.4: 1.47 0.03 0.01 0.00 0.17 0.64 0.00 0.71 0.76
-1.2: 1.42 0.03 0.01 0.00 0.16 0.64 0.00 0.70 0.72
-1.0: 1.49 0.02 0.01 0.00 0.17 0.70 0.00 0.75 0.74
-0.8: 1.52 0.02 0.01 0.00 0.19 0.72 0.00 0.77 0.75
-0.6: 1.17 0.02 0.00 0.00 0.16 0.55 0.00 0.60 0.58
-0.4: 0.79 0.05 0.00 0.00 0.10 0.36 0.00 0.43 0.35
-0.2: 0.41 0.05 0.00 0.00 0.04 0.19 0.00 0.34 0.07
0.0: 0.19 0.03 0.00 0.00 0.01 0.09 0.00 0.19 0.00
0.2: 0.01 0.00 0.00 0.00 0.00 0.01 0.00 0.01 0.00
0.8: 0.03 0.00 0.00 0.00 0.00 0.02 0.00 0.02 0.02
1.0: 0.14 0.00 0.00 0.00 0.00 0.08 0.00 0.07 0.07
1.2: 0.31 0.00 0.00 0.00 0.01 0.18 0.00 0.16 0.16
1.4: 0.23 0.00 0.00 0.00 0.01 0.13 0.00 0.11 0.11
1.6: 0.08 0.00 0.00 0.00 0.00 0.05 0.00 0.04 0.04
1.8: 0.04 0.00 0.00 0.00 0.00 0.03 0.00 0.02 0.02
2.2: 0.01 0.01 0.00 0.00 0.00 0.00 0.00 0.00 0.01
2.4: 0.08 0.06 0.00 0.00 0.00 0.00 0.00 0.00 0.08
2.6: 0.36 0.25 0.00 0.00 0.00 0.01 0.01 0.00 0.36
2.8: 0.47 0.35 0.00 0.00 0.00 0.01 0.00 0.00 0.47
3.0: 0.41 0.30 0.00 0.00 0.00 0.01 0.00 0.00 0.41
3.2: 0.40 0.25 0.00 0.01 0.00 0.02 0.01 0.04 0.36
3.4: 0.39 0.25 0.00 0.00 0.00 0.03 0.01 0.04 0.35
3.6: 0.29 0.04 0.01 0.01 0.00 0.03 0.01 0.22 0.07
3.8: 0.29 0.00 0.02 0.03 0.00 0.03 0.01 0.20 0.10
4.0: 0.64 0.02 0.05 0.06 0.00 0.07 0.03 0.29 0.35
4.2: 0.66 0.02 0.04 0.06 0.00 0.09 0.03 0.30 0.36
4.4: 0.39 0.01 0.03 0.03 0.00 0.05 0.02 0.25 0.13
4.6: 0.35 0.00 0.07 0.01 0.00 0.03 0.02 0.18 0.17
4.8: 0.38 0.00 0.06 0.00 0.00 0.02 0.02 0.17 0.20
5.0: 0.53 0.01 0.08 0.01 0.00 0.03 0.03 0.24 0.29
5.2: 0.72 0.01 0.13 0.01 0.00 0.04 0.04 0.34 0.38
5.4: 1.00 0.01 0.20 0.01 0.01 0.05 0.06 0.53 0.47
5.6: 1.04 0.01 0.19 0.01 0.01 0.06 0.07 0.50 0.55

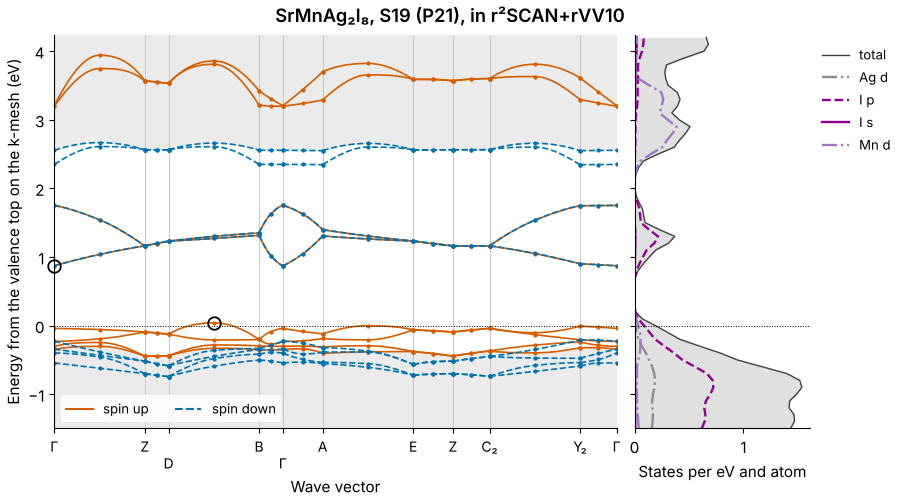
Bands and density of states of S19, in its cell of 24 atoms. The gap is 0.83 eV and indirect. The valence top lies between D and B with most weight on I p, and the conduction bottom at Γ with most on I p. Dots are calculated levels and lines join them in order of energy; only 8 bands round the valence top were kept for each spin, and any others lie in the grey areas. Rings mark the band edges.

S25, an ordered state, has 24 atoms in the cell that was calculated.
Relaxed:
P1; a 4.418, b 11.222, c 18.076, α 101.6, β 90.2, γ 93.0
Sr 0.623 0.739 0.256
Sr 0.133 0.764 0.922
Mn 0.133 0.755 0.495
Mn 0.614 0.757 0.689
Ag 0.212 0.391 0.179
Ag 0.402 0.079 0.144
Ag 0.537 0.119 0.387
Ag 0.254 0.392 0.791
I 0.600 0.540 0.918
I 0.101 0.598 0.129
I 0.901 0.253 0.594
I 0.654 0.855 0.065
I 0.108 0.603 0.351
I 0.645 0.902 0.448
I 0.058 0.275 0.440
I 0.157 0.967 0.264
I 0.608 0.608 0.542
I 0.144 0.904 0.643
I 0.734 0.232 0.748
I 0.680 0.283 0.235
I 0.106 0.608 0.735
I 0.642 0.908 0.836
I 0.032 0.100 0.020
I 0.320 0.298 0.973
Sr has 8 I at 3.28–3.94 Å; Mn has 6 I at 2.82–3.02 Å; Ag has 3 or 4 I at 2.73–2.96 Å; I–I contacts of 2.79–2.95 Å.
By those neighbours, the Sr polyhedra share corners and faces with one another and form chains; the Mn polyhedra share edges with one another and form chains; the Ag polyhedra share corners with one another and form chains. All the bonds between cations and anions together form isolated groups and a three-dimensional network.
Volume 36.53 Å³/atom. Energy +5.4 meV/atom above DFT's lowest, where the learned potential had +3.3 above its own lowest of these.
On the final k-mesh, 5×2×2, the largest force is 0.035 eV/Å.
The gap is 1.42 eV, and the smallest direct one 1.58 eV.
The valence top lies at Z in the up spin, and is 69% I p, 21% Ag d and 8% Mn d. Its inverse masses along x, y and z are 0.59, 0.17 and 0.16 per electron mass.
The conduction bottom lies at X in the up spin, and is 89% I p and 3% I s. Its inverse masses along x, y and z are 0.34, 0.05 and 0.01 per electron mass.
The net moment's size is 10.00 μB for the 24 atoms, with Mn 4.34 and I 0.00 to 0.07 in the atoms' spheres.
The relaxation and the bands in r²SCAN+rVV10 took 3678 s on 60 CPU cores (AMD EPYC).

S279, an ordered state, has 24 atoms in the cell that was calculated.
Relaxed:
P1; a 4.469, b 12.498, c 16.704, α 72.0, β 83.4, γ 80.7
Sr 0.024 0.534 0.738
Sr 0.522 0.254 0.042
Mn 0.533 0.769 0.488
Mn 0.992 0.002 0.287
Ag 0.747 0.141 0.524
Ag 0.689 0.171 0.798
Ag 0.260 0.350 0.534
Ag 0.598 0.387 0.251
I 0.933 0.410 0.096
I 0.466 0.521 0.885
I 0.903 0.831 0.952
I 0.589 0.955 0.804
I 0.461 0.746 0.659
I 0.098 0.615 0.500
I 0.241 0.104 0.638
I 0.628 0.378 0.665
I 0.952 0.948 0.467
I 0.570 0.833 0.309
I 0.175 0.583 0.246
I 0.092 0.243 0.884
I 0.438 0.163 0.278
I 0.076 0.039 0.114
I 0.467 0.714 0.099
I 0.811 0.358 0.416
Sr has 8 I at 3.23–3.77 Å; Mn has 6 I at 2.77–3.12 Å; Ag has 4 or 6 I at 2.77–3.41 Å; I–I contacts of 2.81–3.09 Å.
By those neighbours, the Sr polyhedra share edges and faces with one another and form chains; the Mn polyhedra share edges with one another and form chains; the Ag polyhedra share corners and edges with one another and form chains. All the bonds between cations and anions together form isolated groups and a three-dimensional network.
Volume 36.40 Å³/atom. Energy +10.3 meV/atom above DFT's lowest, where the learned potential had +9.7 above its own lowest of these.
On the final k-mesh, 5×2×2, the largest force is 0.064 eV/Å.
The gap is 0.89 eV, and direct to within 0.005 eV.
The valence top lies at T in the up spin, and is 66% I p, 22% Mn d and 11% Ag d. Its inverse masses along x, y and z are 0.30, 0.63 and 1.08 per electron mass.
The conduction bottom lies at Γ in the down spin, and is 85% I p, 6% I s and 5% Ag d. Its inverse masses along x, y and z are 0.24, 0.56 and 2.11 per electron mass.
The net moment's size is 10.00 μB for the 24 atoms, with Mn 4.33 and I 0.00 to 0.06 in the atoms' spheres.
The relaxation and the bands in r²SCAN+rVV10 took 74.6 CPU core-hours.

S3, an ordered state, has 24 atoms in the cell that was calculated.
Its relaxation, from the learned potential's structure, with the volume in Å³/atom, the pressure in GPa, the largest force in eV/Å and the energy in meV/atom above the last step's:
35.909 +0.58 0.379 +4.27
36.631 +0.27 0.374 +4.29
35.947 +0.27 0.213 +0.98
36.245 -0.04 0.075 +0.26
36.556 -0.13 0.072 +0.50
36.286 -0.03 0.025 +0.08
36.167 +0.02 0.023 0.00
Relaxed:
P1; a 4.411, b 11.035, c 18.155, α 100.8, β 90.0, γ 90.5
Sr 0.313 0.742 0.281
Sr 0.802 0.768 0.945
Mn 0.810 0.752 0.520
Mn 0.310 0.749 0.715
Ag 0.885 0.340 0.143
Ag 0.393 0.144 0.094
Ag 0.358 0.066 0.369
Ag 0.779 0.442 0.008
I 0.291 0.535 0.934
I 0.815 0.606 0.151
I 0.808 0.263 0.555
I 0.311 0.888 0.079
I 0.806 0.606 0.373
I 0.315 0.905 0.474
I 0.094 0.290 0.420
I 0.818 0.966 0.271
I 0.310 0.605 0.566
I 0.817 0.902 0.663
I 0.360 0.250 0.688
I 0.377 0.300 0.235
I 0.806 0.606 0.760
I 0.305 0.911 0.857
I 0.883 0.189 0.993
I 0.670 0.229 0.816
Sr has 7 I at 3.28–3.63 Å; Mn has 6 I at 2.81–3.05 Å; Ag has 4 I at 2.74–3.05 Å; I–I contacts of 2.74–3.15 Å.
By those neighbours, the Sr polyhedra share faces with one another and form chains; the Mn polyhedra share edges with one another and form chains; the Ag polyhedra share corners and edges with one another and form chains. All the bonds between cations and anions together form isolated groups and a three-dimensional network.

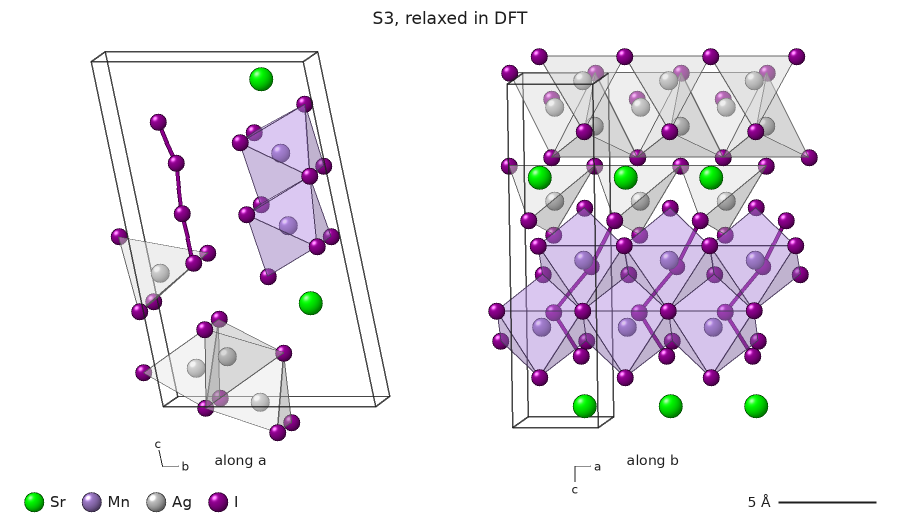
S3, relaxed in DFT, seen along a (left) and along b (right), with its conventional cell outlined. Polyhedra are drawn round Mn and Ag, and the bonds of Sr are left out.

Volume 36.17 Å³/atom. Energy +3.3 meV/atom above DFT's lowest, where the learned potential had +1.2 above its own lowest of these.
On the final k-mesh, 5×2×2, the largest force is 0.058 eV/Å.
The gap is 1.04 eV, and the smallest direct one 1.07 eV.
The valence top lies at k = (0.200, 0.000, 0.500) in the calculated cell's axes in the up spin, and is 66% I p and 30% Mn d. Its inverse masses along x, y and z are 0.40, 0.21 and 0.50 per electron mass.
The conduction bottom lies at Γ in the down spin, and is 85% I p, 8% I s and 3% Ag d. Its inverse masses along x, y and z are 0.44, 0.38 and 3.38 per electron mass.
The net moment's size is 10.00 μB for the 24 atoms, with Mn 4.34 and I 0.00 to 0.07 in the atoms' spheres.
The relaxation and the bands in r²SCAN+rVV10 took 53.32 CPU core-hours.
The bands nearest the valence top, in eV from it, for the up spin:
Γ: -0.27 -0.24 -0.05 -0.03 1.04 1.74 2.83 3.29
X: -0.33 -0.21 -0.13 -0.09 1.46 1.57 3.46 3.61
Y: -0.28 -0.21 -0.11 -0.03 1.27 1.51 2.94 3.29
Z: -0.27 -0.18 -0.05 -0.02 1.06 1.74 3.08 3.27
R_2: -0.36 -0.20 -0.12 -0.07 1.48 1.64 3.27 3.66
T_2: -0.27 -0.19 -0.12 -0.02 1.27 1.55 3.10 3.27
U_2: -0.38 -0.23 -0.10 -0.06 1.46 1.56 3.27 3.62
V_2: -0.33 -0.20 -0.17 -0.11 1.48 1.64 3.49 3.66
0.5 of the way from Γ to X: -0.34 -0.17 -0.15 -0.04 1.31 1.74 3.31 3.79
0.5 of the way from Y to Γ: -0.28 -0.23 -0.07 -0.03 1.13 1.65 2.88 3.29
0.5 of the way from Γ to Z: -0.28 -0.21 -0.05 -0.02 1.05 1.74 2.96 3.28
0.5 of the way from R_2 to Γ: -0.39 -0.21 -0.13 -0.03 1.32 1.73 3.31 3.71
0.5 of the way from Γ to T_2: -0.28 -0.22 -0.08 -0.02 1.15 1.66 2.98 3.28
0.5 of the way from U_2 to Γ: -0.38 -0.21 -0.14 -0.04 1.31 1.74 3.31 3.71
0.5 of the way from Γ to V_2: -0.34 -0.19 -0.15 -0.02 1.39 1.66 3.31 3.79
The bands nearest the valence top, in eV from it, for the down spin:
Γ: -0.43 -0.36 -0.33 -0.29 1.04 1.74 2.44 2.71
X: -0.72 -0.69 -0.60 -0.48 1.46 1.57 2.64 2.67
Y: -0.50 -0.42 -0.33 -0.29 1.27 1.52 2.44 2.71
Z: -0.57 -0.40 -0.36 -0.31 1.06 1.75 2.43 2.70
R_2: -0.73 -0.69 -0.67 -0.51 1.48 1.64 2.64 2.68
T_2: -0.57 -0.50 -0.38 -0.30 1.27 1.56 2.43 2.71
U_2: -0.69 -0.66 -0.60 -0.49 1.46 1.56 2.63 2.68
V_2: -0.83 -0.69 -0.67 -0.52 1.48 1.64 2.65 2.68
0.5 of the way from Γ to X: -0.63 -0.55 -0.48 -0.37 1.31 1.74 2.72 2.77
0.5 of the way from Y to Γ: -0.44 -0.42 -0.33 -0.29 1.13 1.65 2.44 2.71
0.5 of the way from Γ to Z: -0.52 -0.39 -0.33 -0.30 1.05 1.74 2.43 2.71
0.5 of the way from R_2 to Γ: -0.59 -0.56 -0.51 -0.44 1.32 1.73 2.73 2.76
0.5 of the way from Γ to T_2: -0.55 -0.41 -0.36 -0.30 1.15 1.66 2.43 2.71
0.5 of the way from U_2 to Γ: -0.62 -0.56 -0.51 -0.43 1.31 1.74 2.72 2.76
0.5 of the way from Γ to V_2: -0.59 -0.57 -0.48 -0.38 1.39 1.66 2.72 2.76
The density of states per eV and atom, smeared by 0.1 eV, against the energy in eV from the valence top. An orbital's share counts only what lies in the atoms' spheres. Energies with no states are left out. Columns: total, Mn d, Sr d, Ag d, I p, I d, up, down.
-5.2: 0.04 0.00 0.00 0.00 0.02 0.00 0.02 0.02
-5.0: 0.33 0.00 0.00 0.02 0.15 0.00 0.17 0.16
-4.8: 0.23 0.00 0.00 0.02 0.10 0.00 0.11 0.11
-4.6: 0.40 0.00 0.00 0.11 0.11 0.00 0.21 0.19
-4.4: 0.64 0.01 0.00 0.22 0.15 0.00 0.37 0.28
-4.2: 1.18 0.01 0.00 0.43 0.26 0.00 0.65 0.53
-4.0: 1.33 0.02 0.00 0.51 0.29 0.00 0.67 0.66
-3.8: 1.44 0.06 0.00 0.60 0.28 0.00 0.78 0.67
-3.6: 1.76 0.16 0.00 0.71 0.32 0.00 1.01 0.75
-3.4: 1.77 0.16 0.00 0.73 0.32 0.00 0.99 0.78
-3.2: 1.84 0.20 0.00 0.74 0.32 0.00 1.04 0.80
-3.0: 1.74 0.24 0.00 0.71 0.28 0.00 1.00 0.74
-2.8: 1.63 0.28 0.00 0.54 0.30 0.00 0.92 0.71
-2.6: 1.18 0.17 0.00 0.27 0.30 0.00 0.65 0.53
-2.4: 1.02 0.10 0.00 0.17 0.33 0.00 0.54 0.48
-2.2: 1.15 0.09 0.00 0.16 0.41 0.00 0.60 0.55
-2.0: 1.23 0.07 0.01 0.14 0.47 0.00 0.64 0.59
-1.8: 1.19 0.05 0.01 0.13 0.49 0.00 0.56 0.63
-1.6: 1.41 0.04 0.01 0.14 0.61 0.00 0.65 0.76
-1.4: 1.38 0.04 0.01 0.14 0.61 0.00 0.65 0.73
-1.2: 1.35 0.03 0.01 0.14 0.62 0.00 0.66 0.69
-1.0: 1.38 0.02 0.01 0.14 0.65 0.00 0.67 0.71
-0.8: 1.30 0.02 0.01 0.15 0.63 0.00 0.66 0.64
-0.6: 1.20 0.02 0.00 0.15 0.59 0.00 0.57 0.64
-0.4: 0.72 0.03 0.00 0.08 0.35 0.00 0.39 0.33
-0.2: 0.48 0.08 0.00 0.03 0.22 0.00 0.42 0.05
0.0: 0.25 0.05 0.00 0.00 0.11 0.00 0.25 0.00
0.2: 0.01 0.00 0.00 0.00 0.01 0.00 0.01 0.00
1.0: 0.03 0.00 0.00 0.00 0.02 0.00 0.02 0.02
1.2: 0.12 0.00 0.00 0.00 0.07 0.00 0.06 0.06
1.4: 0.23 0.00 0.00 0.00 0.14 0.00 0.12 0.12
1.6: 0.30 0.00 0.00 0.00 0.17 0.01 0.15 0.15
1.8: 0.14 0.00 0.00 0.00 0.08 0.00 0.07 0.07
2.0: 0.01 0.00 0.00 0.00 0.00 0.00 0.00 0.00
2.4: 0.04 0.02 0.00 0.00 0.00 0.00 0.00 0.04
2.6: 0.20 0.14 0.00 0.00 0.00 0.00 0.00 0.20
2.8: 0.40 0.27 0.00 0.00 0.01 0.01 0.01 0.39
3.0: 0.51 0.34 0.00 0.00 0.02 0.01 0.03 0.49
3.2: 0.55 0.26 0.01 0.00 0.05 0.01 0.12 0.43
3.4: 0.52 0.23 0.02 0.00 0.05 0.01 0.11 0.41
3.6: 0.54 0.23 0.02 0.00 0.05 0.01 0.16 0.37
3.8: 0.42 0.04 0.03 0.00 0.05 0.02 0.24 0.18
4.0: 0.56 0.01 0.04 0.01 0.07 0.02 0.29 0.27
4.2: 0.49 0.01 0.05 0.01 0.05 0.02 0.25 0.24
4.4: 0.44 0.00 0.08 0.01 0.03 0.02 0.25 0.19
4.6: 0.46 0.00 0.09 0.01 0.03 0.02 0.24 0.22
4.8: 0.48 0.01 0.08 0.01 0.03 0.03 0.22 0.26
5.0: 0.62 0.01 0.11 0.01 0.04 0.03 0.29 0.33
5.2: 0.78 0.00 0.15 0.01 0.04 0.05 0.41 0.38
5.4: 0.90 0.01 0.19 0.01 0.05 0.05 0.44 0.46
5.6: 0.88 0.01 0.18 0.01 0.05 0.06 0.43 0.45

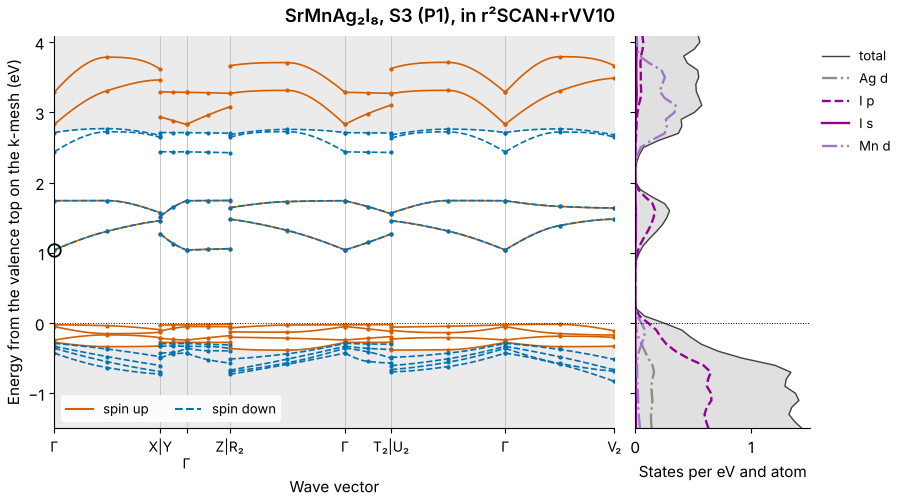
Bands and density of states of S3, in its cell of 24 atoms. The gap is 1.04 eV and indirect. The valence top lies at k = (0.20, 0.00, 0.50) in the calculated cell's axes with most weight on I p, and the conduction bottom at Γ with most on I p. Dots are calculated levels and lines join them in order of energy; only 8 bands round the valence top were kept for each spin, and any others lie in the grey areas. A ring marks the conduction bottom.

S320, an ordered state, has 48 atoms in the cell that was calculated.
Relaxed:
P1; a 8.831, b 11.989, c 18.136, α 75.9, β 76.3, γ 69.1
Sr 0.114 0.253 0.254
Sr 0.497 0.264 0.955
Sr 0.606 0.250 0.256
Sr 0.993 0.263 0.954
Mn 0.731 0.262 0.489
Mn 0.892 0.269 0.697
Mn 0.249 0.258 0.494
Mn 0.385 0.275 0.693
Ag 0.705 0.639 0.118
Ag 0.564 0.887 0.160
Ag 0.574 0.958 0.754
Ag 0.744 0.607 0.785
Ag 0.426 0.623 0.058
Ag 0.063 0.914 0.136
Ag 0.085 0.900 0.409
Ag 0.247 0.603 0.789
I 0.643 0.491 0.934
I 0.853 0.390 0.124
I 0.435 0.747 0.525
I 0.264 0.102 0.074
I 0.743 0.406 0.343
I 0.078 0.112 0.455
I 0.875 0.723 0.371
I 0.962 0.032 0.270
I 0.883 0.403 0.546
I 0.731 0.120 0.648
I 0.553 0.780 0.682
I 0.892 0.723 0.193
I 0.535 0.419 0.741
I 0.866 0.132 0.847
I 0.139 0.798 0.997
I 0.316 0.801 0.842
I 0.146 0.482 0.935
I 0.356 0.393 0.124
I 0.918 0.746 0.514
I 0.763 0.102 0.075
I 0.242 0.402 0.348
I 0.585 0.108 0.453
I 0.391 0.718 0.385
I 0.457 0.031 0.277
I 0.383 0.412 0.545
I 0.230 0.121 0.650
I 0.066 0.777 0.682
I 0.365 0.721 0.200
I 0.031 0.421 0.741
I 0.365 0.134 0.846
I 0.631 0.824 0.987
I 0.843 0.798 0.833
Sr has 8 I at 3.25–3.86 Å; Mn has 6 I at 2.79–3.12 Å; Ag has 4 to 6 I at 2.78–3.35 Å; I–I contacts of 2.77–3.19 Å.
By those neighbours, the Sr polyhedra share edges and faces with one another and form chains; the Mn polyhedra share edges with one another and form chains; the Ag polyhedra share corners, edges and faces with one another and form chains. All the bonds between cations and anions together form isolated groups and a three-dimensional network.
Volume 35.75 Å³/atom. Energy +8.6 meV/atom above DFT's lowest, where the learned potential had +10.4 above its own lowest of these.
On the final k-mesh, 3×2×2, the largest force is 0.059 eV/Å.
The gap is 0.98 eV, and the smallest direct one 1.00 eV.
The valence top lies at k = (0.333, 0.500, 0.000) in the calculated cell's axes in the up spin, and is 68% I p, 19% Mn d and 11% Ag d. Its inverse masses along x, y and z are -0.10, -0.07 and 0.71 per electron mass.
The conduction bottom lies at k = (0.000, 0.000, 0.000) in the calculated cell's axes in the down spin, and is 85% I p, 7% I s and 4% Ag d. Its inverse masses along x, y and z are 0.40, 0.46 and 4.70 per electron mass.
The net moment's size is 20.00 μB for the 48 atoms, with Mn 4.33 and I 0.00 to 0.07 in the atoms' spheres.
The relaxation and the bands in r²SCAN+rVV10 took 156.98 CPU core-hours.

S55, an ordered state, has 24 atoms in the cell that was calculated.
Its relaxation, from the learned potential's structure, with the volume in Å³/atom, the pressure in GPa, the largest force in eV/Å and the energy in meV/atom above the last step's:
35.511 +0.57 0.324 +3.32
36.225 +0.21 0.315 +2.89
36.019 +0.10 0.152 +0.47
35.989 +0.03 0.036 +0.13
36.121 -0.03 0.045 +0.07
36.067 -0.03 0.013 +0.02
35.913 +0.07 0.048 +0.14
36.013 +0.03 0.011 0.00
Relaxed:
P1; a 4.488, b 10.987, c 17.611, α 95.4, β 90.4, γ 91.0
Sr 0.609 0.753 0.460
Sr 0.608 0.705 0.940
Mn 0.124 0.765 0.695
Mn 0.136 0.719 0.212
Ag 0.639 0.319 0.170
Ag 0.326 0.086 0.106
Ag 0.468 0.096 0.367
Ag 0.066 0.439 0.794
I 0.101 0.494 0.952
I 0.622 0.566 0.144
I 0.527 0.269 0.582
I 0.134 0.840 0.073
I 0.114 0.596 0.342
I 0.114 0.973 0.467
I 0.732 0.311 0.436
I 0.631 0.883 0.267
I 0.102 0.607 0.563
I 0.628 0.901 0.651
I 0.191 0.207 0.725
I 0.142 0.216 0.242
I 0.587 0.583 0.752
I 0.105 0.863 0.849
I 0.791 0.175 0.020
I 0.522 0.189 0.867
Sr has 7 or 8 I at 3.25–3.81 Å; Mn has 5 or 6 I at 2.76–3.14 Å; Ag has 4 I at 2.78–3.05 Å; I–I contacts of 2.82–3.07 Å.
By those neighbours, the Sr polyhedra share faces with one another and form chains; the Mn polyhedra share corners and edges with one another and form chains; the Ag polyhedra share corners and edges with one another and form chains. All the bonds between cations and anions together form isolated groups and a three-dimensional network.

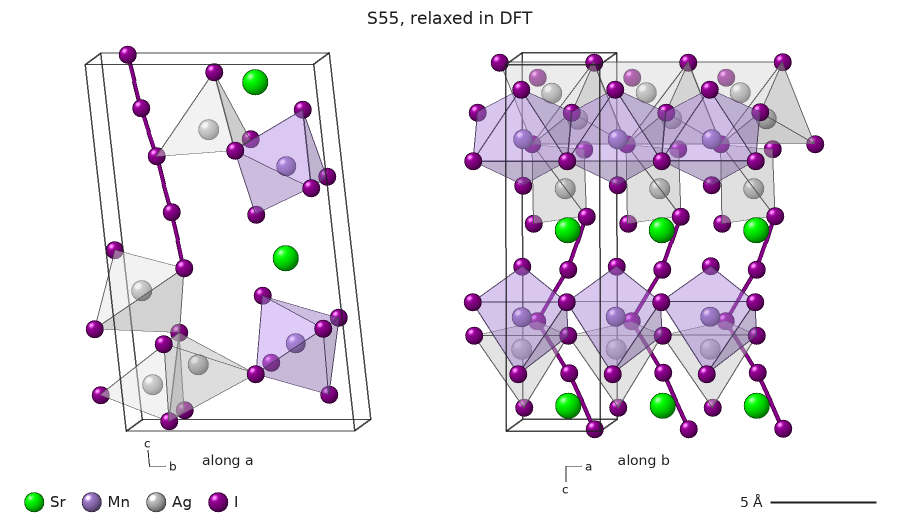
S55, relaxed in DFT, seen along a (left) and along b (right), with its conventional cell outlined. Polyhedra are drawn round Mn and Ag, and the bonds of Sr are left out.

Volume 36.01 Å³/atom. Energy +4.9 meV/atom above DFT's lowest, where the learned potential had +4.6 above its own lowest of these.
On the final k-mesh, 5×2×2, the largest force is 0.075 eV/Å.
The gap is 1.01 eV, and the smallest direct one 1.05 eV.
The valence top lies at Z in the up spin, and is 66% I p, 24% Mn d and 9% Ag d. Its inverse masses along x, y and z are 0.62, 0.54 and 1.61 per electron mass.
The conduction bottom lies at Γ in the down spin, and is 83% I p, 8% I s and 5% Ag d. Its inverse masses along x, y and z are 0.42, 0.41 and 3.43 per electron mass.
The net moment's size is 10.00 μB for the 24 atoms, with Mn 4.33 and I 0.00 to 0.05 in the atoms' spheres.
The relaxation and the bands in r²SCAN+rVV10 took 49.53 CPU core-hours.
The bands nearest the valence top, in eV from it, for the up spin:
Γ: -0.44 -0.29 -0.25 -0.04 1.01 1.93 2.59 3.28
X: -0.69 -0.56 -0.43 -0.10 1.17 1.64 2.94 3.54
Y: -0.40 -0.35 -0.31 -0.15 1.24 1.68 2.84 3.13
Z: -0.34 -0.26 -0.24 0.00 1.05 1.94 2.99 3.23
R_2: -0.59 -0.51 -0.34 -0.24 1.20 1.74 3.19 3.38
T_2: -0.34 -0.29 -0.24 -0.10 1.26 1.75 3.17 3.31
U_2: -0.61 -0.55 -0.43 -0.05 1.16 1.64 3.16 3.24
V_2: -0.55 -0.51 -0.39 -0.34 1.20 1.74 3.19 3.29
0.5 of the way from Γ to X: -0.49 -0.41 -0.20 -0.10 1.17 1.84 3.38 3.61
0.5 of the way from Y to Γ: -0.43 -0.31 -0.28 -0.09 1.11 1.82 2.70 3.24
0.5 of the way from Γ to Z: -0.39 -0.28 -0.24 -0.03 1.03 1.94 2.76 3.28
0.5 of the way from R_2 to Γ: -0.40 -0.38 -0.24 -0.15 1.19 1.81 3.43 3.56
0.5 of the way from Γ to T_2: -0.38 -0.30 -0.26 -0.07 1.13 1.83 2.83 3.29
0.5 of the way from U_2 to Γ: -0.45 -0.41 -0.24 -0.12 1.18 1.84 3.44 3.55
0.5 of the way from Γ to V_2: -0.43 -0.39 -0.24 -0.13 1.22 1.78 3.39 3.65
The bands nearest the valence top, in eV from it, for the down spin:
Γ: -0.53 -0.50 -0.38 -0.24 1.01 1.93 2.25 2.40
X: -0.81 -0.75 -0.66 -0.61 1.16 1.64 2.49 2.54
Y: -0.55 -0.49 -0.38 -0.31 1.24 1.69 2.25 2.41
Z: -0.63 -0.51 -0.39 -0.20 1.05 1.93 2.26 2.42
R_2: -0.81 -0.80 -0.69 -0.64 1.19 1.74 2.51 2.57
T_2: -0.62 -0.49 -0.41 -0.27 1.25 1.75 2.26 2.42
U_2: -0.74 -0.73 -0.67 -0.62 1.16 1.63 2.50 2.57
V_2: -0.85 -0.78 -0.72 -0.64 1.20 1.74 2.50 2.54
0.5 of the way from Γ to X: -0.62 -0.59 -0.50 -0.43 1.17 1.84 2.56 2.57
0.5 of the way from Y to Γ: -0.55 -0.49 -0.38 -0.28 1.11 1.82 2.25 2.41
0.5 of the way from Γ to Z: -0.59 -0.51 -0.39 -0.22 1.03 1.93 2.25 2.42
0.5 of the way from R_2 to Γ: -0.67 -0.60 -0.49 -0.41 1.19 1.80 2.55 2.58
0.5 of the way from Γ to T_2: -0.58 -0.49 -0.39 -0.26 1.13 1.84 2.25 2.42
0.5 of the way from U_2 to Γ: -0.69 -0.63 -0.48 -0.44 1.18 1.84 2.55 2.58
0.5 of the way from Γ to V_2: -0.63 -0.57 -0.52 -0.46 1.21 1.78 2.56 2.57
The density of states per eV and atom, smeared by 0.1 eV, against the energy in eV from the valence top. An orbital's share counts only what lies in the atoms' spheres. Energies with no states are left out. Columns: total, Mn d, Sr d, Ag d, I p, I d, up, down.
-5.4: 0.01 0.00 0.00 0.00 0.01 0.00 0.01 0.01
-5.2: 0.28 0.00 0.00 0.02 0.13 0.00 0.14 0.14
-5.0: 0.13 0.00 0.00 0.01 0.06 0.00 0.06 0.06
-4.8: 0.21 0.00 0.00 0.03 0.07 0.00 0.12 0.08
-4.6: 0.54 0.01 0.00 0.11 0.17 0.00 0.32 0.22
-4.4: 0.82 0.01 0.00 0.23 0.22 0.00 0.45 0.37
-4.2: 1.11 0.02 0.00 0.38 0.26 0.00 0.55 0.56
-4.0: 1.15 0.08 0.00 0.37 0.27 0.00 0.66 0.49
-3.8: 1.37 0.17 0.00 0.42 0.30 0.00 0.82 0.55
-3.6: 1.69 0.19 0.00 0.58 0.34 0.00 0.95 0.74
-3.4: 1.98 0.21 0.00 0.83 0.34 0.00 1.11 0.87
-3.2: 2.19 0.28 0.00 1.02 0.29 0.00 1.24 0.95
-3.0: 1.74 0.23 0.00 0.75 0.26 0.00 0.99 0.74
-2.8: 1.28 0.14 0.00 0.42 0.27 0.00 0.66 0.62
-2.6: 1.25 0.09 0.00 0.35 0.32 0.00 0.62 0.63
-2.4: 1.06 0.07 0.00 0.23 0.33 0.00 0.54 0.53
-2.2: 1.08 0.06 0.00 0.16 0.39 0.00 0.55 0.53
-2.0: 1.20 0.05 0.00 0.15 0.47 0.00 0.59 0.62
-1.8: 1.28 0.04 0.01 0.15 0.53 0.00 0.60 0.68
-1.6: 1.40 0.04 0.01 0.15 0.61 0.00 0.68 0.73
-1.4: 1.41 0.03 0.01 0.15 0.63 0.00 0.70 0.70
-1.2: 1.45 0.03 0.01 0.15 0.67 0.00 0.73 0.72
-1.0: 1.44 0.03 0.01 0.14 0.69 0.00 0.74 0.70
-0.8: 1.34 0.03 0.01 0.15 0.65 0.00 0.68 0.67
-0.6: 1.10 0.03 0.00 0.12 0.53 0.00 0.57 0.53
-0.4: 0.63 0.04 0.00 0.07 0.30 0.00 0.39 0.24
-0.2: 0.33 0.04 0.00 0.03 0.15 0.00 0.28 0.05
0.0: 0.09 0.02 0.00 0.01 0.04 0.00 0.09 0.00
1.0: 0.08 0.00 0.00 0.00 0.05 0.00 0.04 0.04
1.2: 0.29 0.00 0.00 0.01 0.16 0.00 0.14 0.14
1.4: 0.05 0.00 0.00 0.00 0.03 0.00 0.02 0.02
1.6: 0.11 0.00 0.00 0.00 0.06 0.00 0.06 0.06
1.8: 0.23 0.00 0.00 0.00 0.14 0.00 0.12 0.12
2.0: 0.07 0.00 0.00 0.00 0.04 0.00 0.03 0.03
2.2: 0.03 0.02 0.00 0.00 0.00 0.00 0.00 0.03
2.4: 0.18 0.12 0.00 0.00 0.00 0.00 0.00 0.17
2.6: 0.62 0.44 0.00 0.00 0.01 0.01 0.01 0.61
2.8: 0.48 0.34 0.00 0.00 0.01 0.01 0.01 0.47
3.0: 0.42 0.26 0.00 0.00 0.02 0.01 0.04 0.39
3.2: 0.45 0.21 0.00 0.00 0.04 0.01 0.13 0.33
3.4: 0.32 0.07 0.00 0.00 0.04 0.01 0.16 0.16
3.6: 0.37 0.01 0.02 0.00 0.05 0.01 0.22 0.15
3.8: 0.46 0.02 0.03 0.00 0.05 0.02 0.24 0.21
4.0: 0.38 0.02 0.03 0.00 0.04 0.02 0.18 0.20
4.2: 0.38 0.01 0.03 0.00 0.04 0.02 0.19 0.19
4.4: 0.40 0.01 0.06 0.00 0.04 0.02 0.21 0.19
4.6: 0.57 0.01 0.10 0.01 0.04 0.03 0.27 0.30
4.8: 0.43 0.01 0.07 0.00 0.03 0.02 0.20 0.23
5.0: 0.62 0.01 0.11 0.00 0.03 0.04 0.31 0.30
5.2: 0.82 0.01 0.16 0.01 0.04 0.05 0.42 0.40
5.4: 0.97 0.01 0.20 0.01 0.05 0.06 0.50 0.47
5.6: 1.03 0.01 0.21 0.01 0.06 0.06 0.52 0.50

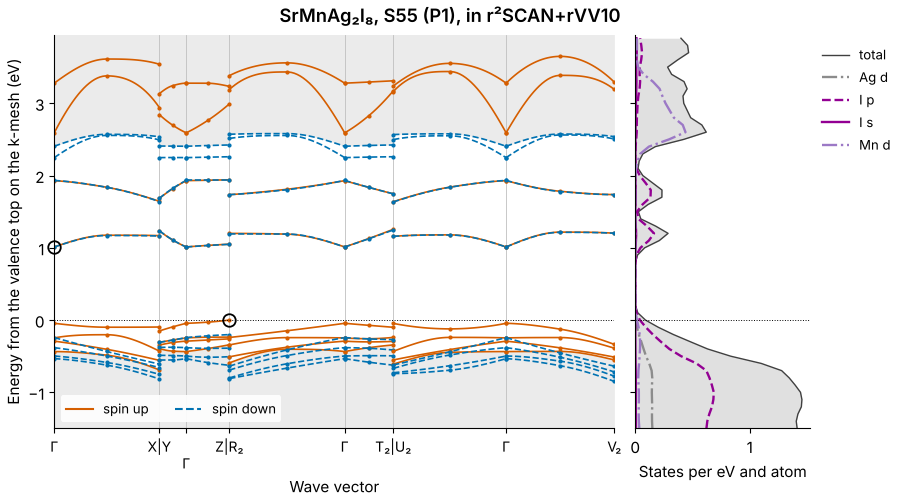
Bands and density of states of S55, in its cell of 24 atoms. The gap is 1.01 eV and indirect. The valence top lies at Z with most weight on I p, and the conduction bottom at Γ with most on I p. Dots are calculated levels and lines join them in order of energy; only 8 bands round the valence top were kept for each spin, and any others lie in the grey areas. Rings mark the band edges.

S708, an ordered state, has 48 atoms in the cell that was calculated.
Relaxed:
P1; a 8.735, b 12.528, c 17.883, α 109.4, β 103.2, γ 91.2
Sr 0.766 0.048 0.612
Sr 0.407 0.993 0.359
Sr 0.265 0.037 0.616
Sr 0.641 0.848 0.858
Mn 0.733 0.388 0.044
Mn 0.448 0.607 0.962
Mn 0.234 0.387 0.046
Mn 0.954 0.606 0.958
Ag 0.943 0.913 0.394
Ag 0.165 0.597 0.325
Ag 0.053 0.415 0.680
Ag 0.004 0.157 0.101
Ag 0.189 0.860 0.892
Ag 0.654 0.599 0.325
Ag 0.540 0.397 0.672
Ag 0.505 0.157 0.119
I 0.290 0.663 0.654
I 0.825 0.299 0.325
I 0.941 0.541 0.405
I 0.250 0.422 0.572
I 0.148 0.126 0.464
I 0.968 0.848 0.535
I 0.116 0.786 0.282
I 0.075 0.221 0.722
I 0.759 0.629 0.075
I 0.426 0.368 0.928
I 0.702 0.138 0.999
I 0.477 0.847 0.004
I 0.661 0.069 0.235
I 0.308 0.924 0.771
I 0.146 0.590 0.838
I 0.037 0.410 0.162
I 0.812 0.725 0.693
I 0.320 0.293 0.319
I 0.442 0.534 0.407
I 0.767 0.482 0.607
I 0.684 0.182 0.489
I 0.464 0.866 0.509
I 0.638 0.800 0.295
I 0.568 0.214 0.727
I 0.255 0.629 0.078
I 0.929 0.366 0.926
I 0.221 0.142 0.001
I 0.971 0.845 0.987
I 0.152 0.066 0.219
I 0.853 0.982 0.782
I 0.632 0.575 0.835
I 0.542 0.413 0.164
Sr has 6 or 7 I at 3.16–3.80 Å; Mn has 6 I at 2.84–3.08 Å; Ag has 4 or 5 I at 2.74–3.39 Å; I–I contacts of 2.86–3.21 Å.
By those neighbours, the Sr polyhedra share corners and edges with one another and form chains; the Mn polyhedra share edges with one another and form chains; the Ag polyhedra share corners with one another and form chains. All the bonds between cations and anions together form isolated groups and a three-dimensional network.
Volume 37.23 Å³/atom. Energy +16.7 meV/atom above DFT's lowest, where the learned potential had +15.9 above its own lowest of these.
On the final k-mesh, 3×2×2, the largest force is 0.069 eV/Å.
The gap is 1.12 eV, and direct.
The valence top lies at k = (0.000, 0.500, 0.500) in the calculated cell's axes in the up spin, and is 66% I p and 30% Ag d. Its inverse masses along x, y and z are 1.27, 0.25 and 0.04 per electron mass.
The conduction bottom lies at k = (0.000, 0.500, 0.500) in the calculated cell's axes in the up spin, and is 91% I p and 4% I s. Its inverse masses along x, y and z are 0.20, 0.81 and 0.07 per electron mass.
The net moment's size is 20.00 μB for the 48 atoms, with Mn 4.33 to 4.34 and I 0.00 to 0.07 in the atoms' spheres.
The relaxation and the bands in r²SCAN+rVV10 took 171.83 CPU core-hours.

S76, an ordered state, has 48 atoms in the cell that was calculated.
Relaxed:
P-1; a 7.474, b 16.257, c 17.060, α 113.6, β 102.4, γ 93.4
Sr 2i 0.204 0.265 0.622
Sr 2i 0.935 0.003 0.359
Mn 2i 0.317 0.256 0.886
Mn 2i 0.453 0.505 0.878
Ag 2i 0.305 0.500 0.637
Ag 2i 0.456 0.250 0.125
Ag 2i 0.213 0.001 0.874
Ag 2i 0.949 0.746 0.615
I 2i 0.534 0.135 0.956
I 2i 0.118 0.372 0.817
I 2i 0.649 0.395 0.955
I 2i 0.991 0.122 0.832
I 2i 0.967 0.386 0.539
I 2i 0.929 0.123 0.068
I 2i 0.571 0.420 0.716
I 2i 0.827 0.630 0.688
I 2i 0.779 0.380 0.198
I 2i 0.432 0.156 0.724
I 2i 0.230 0.354 0.055
I 2i 0.532 0.376 0.412
I 2i 0.170 0.887 0.451
I 2i 0.286 0.122 0.166
I 2i 0.283 0.867 0.716
I 2i 0.690 0.846 0.565
Sr has 6 I at 3.24–3.30 Å; Mn has 6 I at 2.88–3.09 Å; Ag has 4 I at 2.77–2.94 Å; I–I contacts of 2.83 Å.
By those neighbours, the Sr polyhedra share edges with one another and form isolated groups; the Mn polyhedra share edges with one another and form isolated groups; the Ag polyhedra share corners with one another and form chains. All the bonds between cations and anions together form chains.
Volume 38.14 Å³/atom. Energy +6.6 meV/atom above DFT's lowest, where the learned potential had +5.6 above its own lowest of these.
On the final k-mesh, 3×2×2, the largest force is 0.018 eV/Å.
The gap is 1.31 eV, and the smallest direct one 1.33 eV.
The valence top lies at k = (0.000, 0.000, 0.000) in the calculated cell's axes in the up spin, and is 70% I p, 24% Ag d and 5% Mn d. Its inverse masses along x, y and z are 0.87, 0.53 and 0.41 per electron mass.
The conduction bottom lies at k = (0.000, 0.000, 0.000) in the calculated cell's axes in the down spin, and is 87% I p, 4% I s and 3% Mn d. Its inverse masses along x, y and z are 0.87, 0.18 and 0.38 per electron mass.
The net moment's size is 20.00 μB for the 48 atoms, with Mn 4.33 and I 0.00 to 0.07 in the atoms' spheres.
The relaxation and the bands in r²SCAN+rVV10 took 364.02 CPU core-hours.
